# The electronic structure of MnV3Pd2F21, state by state

The nominal charges in MnV3Pd2F21 are Mn +2, V +5, Pd +2 and F -1. A search with a learned interatomic potential found its low states, of which a few were chosen to stand for the rest. The states were relaxed in DFT (VASP 6.6.1, r²SCAN+rVV10, PAW, a cutoff of 600 eV, no spin-orbit coupling and no U), keeping their symmetry. They were picked by the potential's energies, as the lowest states of the close polymorphs and of some unlike ones, with samples of the orderings, so some low states are left out. The relaxations used a coarser k-mesh than the final energies and bands. Spins started parallel, so other magnetic orders weren't tried here. A structure is given by its space group, its conventional cell in Å and degrees, and one atom of each site, with its Wyckoff position and fractional coordinates. Wave vectors and meshes refer to the primitive cell that was calculated, which isn't always the one printed. An atom's neighbours are those within 1.2 times the distance of its nearest, with each distance scaled by the two atoms' covalent radii, and any within the sum of those radii.

F1-1, one ordering of polymorph F1, has 54 atoms in the cell that was calculated.
Its relaxation, from the learned potential's structure, with the volume in Å³/atom, the pressure in GPa, the largest force in eV/Å and the energy in meV/atom above the last step's:
14.265 +0.98 0.545 +2.13
13.981 +1.33 0.553 +1.87
13.973 +0.09 0.097 +0.56
14.038 -0.47 0.179 +0.66
13.973 +0.16 0.099 +0.42
13.973 +0.16 0.098 +0.42
14.254 -0.27 0.100 +0.80
14.087 -0.31 0.196 +0.68
14.065 +0.04 0.065 +0.05
14.034 +0.06 0.022 0.00
Relaxed:
P-1; a 7.115, b 7.116, c 15.092, α 94.3, β 94.3, γ 93.8
Mn 1b 0.000 0.000 0.500
Mn 1a 0.000 0.000 0.000
V 2i 0.121 0.256 0.227
V 2i 0.744 0.880 0.273
V 1e 0.500 0.500 0.000
V 1h 0.500 0.500 0.500
Pd 1d 0.500 0.000 0.000
Pd 1c 0.000 0.500 0.000
Pd 1f 0.500 0.000 0.500
Pd 1g 0.000 0.500 0.500
F 2i 0.374 0.324 0.703
F 2i 0.080 0.126 0.628
F 2i 0.592 0.918 0.182
F 2i 0.628 0.031 0.345
F 2i 0.268 0.582 0.041
F 2i 0.077 0.770 0.537
F 2i 0.418 0.732 0.460
F 2i 0.229 0.923 0.963
F 2i 0.436 0.257 0.038
F 2i 0.760 0.935 0.534
F 2i 0.564 0.614 0.605
F 2i 0.385 0.435 0.896
F 2i 0.873 0.919 0.872
F 2i 0.935 0.760 0.034
F 2i 0.919 0.594 0.682
F 2i 0.225 0.087 0.287
F 2i 0.743 0.565 0.462
F 2i 0.030 0.627 0.845
F 2i 0.884 0.116 0.249
F 2i 0.088 0.225 0.787
F 2i 0.675 0.625 0.796
Mn has 6 F at 1.86–2.09 Å; V has 6 F at 1.70–1.97 Å; Pd has 4 F at 1.97–2.00 Å.
By those neighbours, no two Mn share an anion; the V polyhedra share corners with one another and form isolated groups; no two Pd share an anion. All the bonds between cations and anions together form a three-dimensional network.

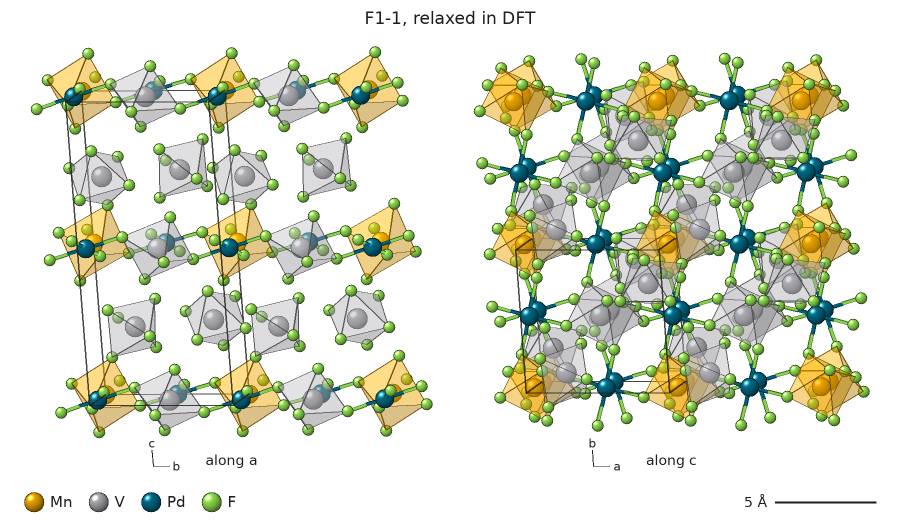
F1-1, relaxed in DFT, seen along a (left) and along c (right), with its conventional cell outlined. Polyhedra are drawn round Mn and V.

Volume 14.03 Å³/atom. Energy +3.5 meV/atom above DFT's lowest, where the learned potential had 0.0 above its own lowest of these.
On the final k-mesh, 4×4×2, the largest force is 0.066 eV/Å.
The gap is 0.71 eV, and the smallest direct one 0.74 eV.
The valence top lies at k = (0.500, 0.000, 0.000) in the calculated cell's axes in the up spin, and is 46% V d, 36% Pd d and 16% F p. Its inverse masses along x, y and z are 0.57, 0.20 and 0.00 per electron mass.
The conduction bottom lies at k = (0.000, 0.000, 0.000) in the calculated cell's axes in the up spin, and is 32% Pd d, 28% Mn d, 20% F p and 18% V d. Its inverse masses along x, y and z are 0.03, 0.12 and 0.01 per electron mass.
The net moment's size is 10.00 μB for the 54 atoms, with V 0.01 to 0.87 and Mn 3.68 in the atoms' spheres.
The relaxation and the bands in r²SCAN+rVV10 took 214.23 CPU core-hours.
The density of states per eV and atom, smeared by 0.1 eV, against the energy in eV from the valence top. An orbital's share counts only what lies in the atoms' spheres. Energies with no states are left out. Columns: total, F p, V d, Mn d, Pd d, up, down.
-7.8: 0.05 0.03 0.00 0.00 0.01 0.05 0.00
-7.6: 0.17 0.10 0.00 0.01 0.02 0.13 0.04
-7.4: 0.29 0.18 0.01 0.01 0.04 0.15 0.14
-7.2: 0.38 0.24 0.02 0.01 0.04 0.15 0.22
-7.0: 0.58 0.36 0.07 0.01 0.03 0.29 0.28
-6.8: 0.60 0.38 0.06 0.02 0.03 0.38 0.22
-6.6: 0.73 0.46 0.10 0.02 0.02 0.35 0.38
-6.4: 0.80 0.51 0.10 0.02 0.02 0.39 0.41
-6.2: 1.05 0.67 0.10 0.02 0.02 0.55 0.49
-6.0: 1.26 0.81 0.11 0.02 0.02 0.62 0.64
-5.8: 1.27 0.84 0.10 0.02 0.03 0.63 0.64
-5.6: 1.23 0.83 0.10 0.01 0.02 0.62 0.61
-5.4: 1.04 0.71 0.07 0.02 0.02 0.54 0.51
-5.2: 0.87 0.60 0.03 0.02 0.02 0.44 0.42
-5.0: 0.91 0.66 0.02 0.01 0.02 0.43 0.48
-4.8: 0.93 0.68 0.01 0.01 0.03 0.44 0.49
-4.6: 1.03 0.77 0.01 0.01 0.03 0.51 0.52
-4.4: 0.85 0.64 0.01 0.01 0.02 0.40 0.44
-4.2: 0.81 0.63 0.01 0.01 0.02 0.43 0.38
-4.0: 1.15 0.91 0.01 0.01 0.02 0.59 0.56
-3.8: 1.63 1.33 0.01 0.01 0.02 0.77 0.86
-3.6: 1.73 1.42 0.01 0.01 0.02 0.82 0.90
-3.4: 1.80 1.50 0.01 0.01 0.01 0.91 0.89
-3.2: 0.81 0.68 0.01 0.01 0.00 0.42 0.40
-3.0: 0.85 0.72 0.00 0.01 0.00 0.43 0.42
-2.8: 0.51 0.44 0.00 0.00 0.00 0.21 0.30
-2.6: 0.05 0.02 0.00 0.02 0.00 0.04 0.01
-2.4: 0.13 0.03 0.00 0.08 0.01 0.13 0.00
-2.2: 0.20 0.05 0.00 0.13 0.01 0.20 0.00
-2.0: 0.16 0.04 0.00 0.10 0.01 0.16 0.00
-1.8: 0.02 0.01 0.00 0.01 0.00 0.02 0.00
-1.6: 0.01 0.00 0.00 0.00 0.01 0.01 0.00
-1.4: 0.18 0.03 0.00 0.01 0.12 0.10 0.08
-1.2: 0.43 0.07 0.01 0.02 0.29 0.23 0.20
-1.0: 0.56 0.08 0.01 0.01 0.40 0.28 0.28
-0.8: 0.87 0.11 0.01 0.02 0.64 0.41 0.46
-0.6: 0.21 0.03 0.00 0.01 0.14 0.12 0.09
-0.4: 0.34 0.05 0.02 0.06 0.17 0.24 0.09
-0.2: 0.47 0.06 0.07 0.03 0.25 0.28 0.19
0.0: 0.25 0.03 0.05 0.01 0.13 0.17 0.08
0.2: 0.01 0.00 0.00 0.00 0.00 0.00 0.00
0.6: 0.04 0.01 0.01 0.01 0.01 0.04 0.00
0.8: 0.37 0.07 0.19 0.04 0.04 0.23 0.14
1.0: 0.83 0.15 0.54 0.02 0.05 0.43 0.40
1.2: 1.17 0.22 0.74 0.02 0.10 0.60 0.58
1.4: 0.64 0.12 0.33 0.01 0.12 0.35 0.29
1.6: 0.27 0.05 0.10 0.01 0.09 0.20 0.07
1.8: 0.11 0.03 0.02 0.02 0.04 0.10 0.01
2.0: 0.18 0.04 0.08 0.02 0.03 0.08 0.10
2.2: 0.26 0.04 0.19 0.00 0.01 0.01 0.25
2.4: 0.02 0.00 0.01 0.00 0.00 0.00 0.02
2.6: 0.01 0.00 0.01 0.00 0.00 0.00 0.01
2.8: 0.24 0.02 0.10 0.10 0.00 0.00 0.24
3.0: 0.43 0.04 0.06 0.29 0.01 0.00 0.43
3.2: 0.29 0.04 0.14 0.07 0.00 0.10 0.19
3.4: 0.16 0.03 0.10 0.01 0.00 0.08 0.08
3.6: 0.13 0.02 0.06 0.03 0.00 0.02 0.11
3.8: 0.40 0.07 0.21 0.08 0.01 0.19 0.21
4.0: 0.41 0.08 0.24 0.05 0.01 0.20 0.21
4.2: 0.43 0.10 0.27 0.02 0.01 0.25 0.18
4.4: 0.44 0.10 0.28 0.02 0.00 0.25 0.19
4.6: 0.17 0.03 0.06 0.06 0.00 0.02 0.15
4.8: 0.06 0.01 0.02 0.02 0.00 0.00 0.06
5.0: 0.15 0.03 0.10 0.00 0.00 0.00 0.15
5.2: 0.02 0.00 0.01 0.00 0.00 0.00 0.02

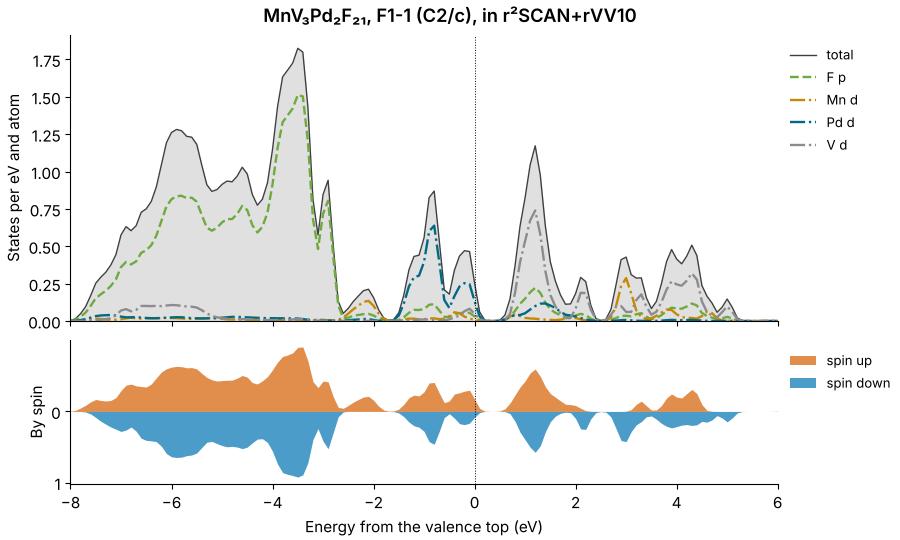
Density of states of F1-1, smeared by 0.1 eV. The gap on the k-mesh is 0.71 eV. The valence top has most weight on V d, and the conduction bottom on Pd d. No bands along a path were calculated for this cell of 54 atoms.

F1-2, an ordering of polymorph F1, has 54 atoms in the cell that was calculated.
Its relaxation, from the learned potential's structure, with the volume in Å³/atom, the pressure in GPa, the largest force in eV/Å and the energy in meV/atom above the last step's:
14.432 +1.05 0.409 +2.00
14.145 +1.45 0.421 +1.61
14.061 +0.25 0.159 +0.22
14.061 +0.27 0.160 +0.26
14.344 -0.17 0.133 +0.55
14.151 -0.20 0.174 +0.65
14.109 +0.05 0.037 0.00
Relaxed:
P-1; a 7.147, b 7.227, c 14.862, α 90.2, β 92.5, γ 96.6
Mn 1d 0.500 0.000 0.000
Mn 1c 0.000 0.500 0.000
V 2i 0.032 0.257 0.223
V 2i 0.598 0.916 0.247
V 1e 0.500 0.500 0.000
V 1h 0.500 0.500 0.500
Pd 1b 0.000 0.000 0.500
Pd 1a 0.000 0.000 0.000
Pd 1f 0.500 0.000 0.500
Pd 1g 0.000 0.500 0.500
F 2i 0.552 0.280 0.737
F 2i 0.275 0.097 0.651
F 2i 0.474 0.958 0.137
F 2i 0.467 0.078 0.293
F 2i 0.260 0.555 0.040
F 2i 0.076 0.759 0.543
F 2i 0.426 0.735 0.463
F 2i 0.261 0.903 0.974
F 2i 0.416 0.240 0.012
F 2i 0.746 0.936 0.546
F 2i 0.569 0.589 0.607
F 2i 0.414 0.494 0.889
F 2i 0.928 0.921 0.862
F 2i 0.949 0.720 0.045
F 2i 0.027 0.571 0.706
F 2i 0.073 0.097 0.304
F 2i 0.748 0.570 0.459
F 2i 0.051 0.614 0.876
F 2i 0.773 0.152 0.221
F 2i 0.235 0.180 0.813
F 2i 0.742 0.644 0.786
Mn has 6 F at 1.80–2.07 Å; V has 6 F at 1.70–2.05 Å; Pd has 4 or 6 F at 1.96–2.15 Å.
By those neighbours, no two Mn share an anion; the V polyhedra share corners with one another and form isolated groups; the Pd polyhedra share corners with one another and form isolated groups and sheets. All the bonds between cations and anions together form sheets.

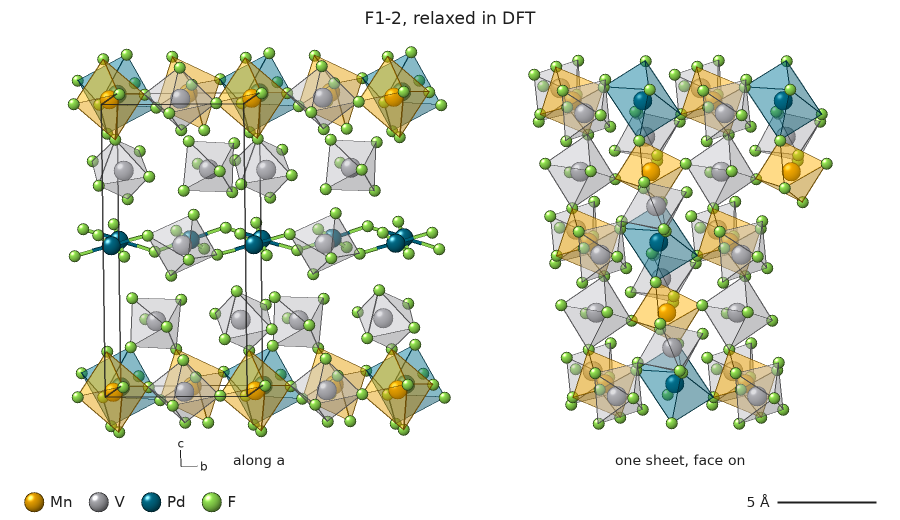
F1-2, relaxed in DFT, seen along a (left) and as one sheet, face on (right), with its conventional cell outlined. Polyhedra are drawn round Mn, V and Pd where four to nine neighbours enclose it.

Volume 14.11 Å³/atom. Energy +0.6 meV/atom above DFT's lowest, where the learned potential had +1.1 above its own lowest of these.
On the final k-mesh, 4×3×2, the largest force is 0.074 eV/Å.
The gap is 0.32 eV, and the smallest direct one 0.34 eV.
The valence top lies at k = (0.000, 0.000, 0.000) in the calculated cell's axes in the up spin, and is 45% Pd d, 37% V d and 16% F p. Its inverse masses along x, y and z are 0.19, 0.26 and 0.02 per electron mass.
The conduction bottom lies at k = (0.500, 0.000, 0.000) in the calculated cell's axes in the up spin, and is 79% V d and 20% F p. Its inverse masses along x, y and z are 0.05, 0.04 and 0.06 per electron mass.
The net moment's size is 12.00 μB for the 54 atoms, with F -0.04 to 0.08, V 0.02 to 0.95, Mn 3.65 to 3.67 and Pd 0.01 to 1.51 in the atoms' spheres.
The relaxation and the bands in r²SCAN+rVV10 took 292.43 CPU core-hours.
The density of states per eV and atom, smeared by 0.1 eV, against the energy in eV from the valence top. An orbital's share counts only what lies in the atoms' spheres. Energies with no states are left out. Columns: total, F p, V d, Mn d, Pd d, up, down.
-8.0: 0.05 0.03 0.00 0.01 0.00 0.05 0.00
-7.8: 0.16 0.09 0.01 0.01 0.01 0.15 0.01
-7.6: 0.40 0.25 0.05 0.02 0.01 0.27 0.14
-7.4: 0.72 0.44 0.11 0.02 0.02 0.39 0.33
-7.2: 0.71 0.44 0.08 0.02 0.04 0.33 0.38
-7.0: 0.68 0.43 0.07 0.02 0.03 0.32 0.36
-6.8: 0.84 0.53 0.07 0.02 0.03 0.46 0.38
-6.6: 1.08 0.68 0.11 0.02 0.02 0.51 0.57
-6.4: 1.03 0.66 0.10 0.02 0.02 0.53 0.49
-6.2: 1.08 0.71 0.09 0.02 0.02 0.55 0.53
-6.0: 1.15 0.77 0.08 0.02 0.03 0.58 0.57
-5.8: 1.04 0.71 0.05 0.02 0.03 0.52 0.52
-5.6: 1.10 0.78 0.03 0.01 0.03 0.54 0.57
-5.4: 1.03 0.74 0.03 0.01 0.02 0.49 0.54
-5.2: 0.76 0.55 0.02 0.01 0.02 0.36 0.40
-5.0: 0.76 0.56 0.01 0.01 0.02 0.39 0.37
-4.8: 0.77 0.57 0.01 0.01 0.03 0.38 0.38
-4.6: 1.10 0.84 0.01 0.01 0.03 0.56 0.54
-4.4: 1.41 1.11 0.01 0.01 0.03 0.71 0.70
-4.2: 1.49 1.20 0.01 0.01 0.03 0.75 0.74
-4.0: 1.79 1.46 0.01 0.01 0.03 0.88 0.91
-3.8: 1.62 1.34 0.01 0.01 0.02 0.75 0.87
-3.6: 1.38 1.16 0.01 0.00 0.01 0.62 0.76
-3.4: 1.03 0.87 0.01 0.00 0.01 0.50 0.53
-3.2: 0.16 0.13 0.00 0.01 0.00 0.09 0.08
-3.0: 0.05 0.01 0.00 0.03 0.01 0.05 0.00
-2.8: 0.10 0.02 0.00 0.05 0.02 0.10 0.00
-2.6: 0.18 0.04 0.00 0.08 0.04 0.18 0.00
-2.4: 0.25 0.06 0.00 0.12 0.05 0.25 0.00
-2.2: 0.14 0.04 0.00 0.05 0.04 0.14 0.00
-2.0: 0.10 0.02 0.00 0.02 0.04 0.07 0.02
-1.8: 0.20 0.03 0.00 0.01 0.14 0.03 0.17
-1.6: 0.12 0.02 0.00 0.00 0.09 0.02 0.10
-1.4: 0.21 0.04 0.00 0.01 0.13 0.16 0.05
-1.2: 0.39 0.06 0.01 0.03 0.24 0.26 0.13
-1.0: 0.50 0.07 0.02 0.06 0.30 0.31 0.19
-0.8: 0.49 0.06 0.01 0.02 0.34 0.26 0.24
-0.6: 0.35 0.05 0.04 0.01 0.21 0.20 0.15
-0.4: 0.38 0.05 0.02 0.00 0.25 0.20 0.18
-0.2: 0.30 0.04 0.03 0.00 0.19 0.16 0.14
0.0: 0.12 0.02 0.03 0.00 0.05 0.09 0.03
0.2: 0.15 0.03 0.10 0.00 0.00 0.09 0.05
0.4: 1.01 0.18 0.73 0.01 0.01 0.52 0.49
0.6: 0.57 0.10 0.40 0.01 0.01 0.26 0.30
0.8: 0.45 0.09 0.29 0.03 0.01 0.26 0.19
1.0: 0.43 0.08 0.20 0.06 0.06 0.27 0.16
1.2: 0.31 0.06 0.06 0.03 0.13 0.17 0.14
1.4: 0.21 0.04 0.08 0.00 0.07 0.14 0.07
1.6: 0.24 0.04 0.12 0.00 0.06 0.07 0.17
1.8: 0.14 0.02 0.07 0.00 0.03 0.06 0.08
2.0: 0.09 0.02 0.04 0.01 0.02 0.02 0.08
2.2: 0.26 0.04 0.12 0.03 0.05 0.03 0.23
2.4: 0.25 0.04 0.05 0.10 0.05 0.04 0.21
2.6: 0.37 0.04 0.07 0.22 0.01 0.03 0.34
2.8: 0.41 0.07 0.20 0.10 0.00 0.14 0.26
3.0: 0.22 0.03 0.12 0.05 0.00 0.02 0.21
3.2: 0.27 0.05 0.15 0.05 0.00 0.12 0.15
3.4: 0.42 0.09 0.26 0.03 0.00 0.25 0.17
3.6: 0.26 0.06 0.14 0.04 0.00 0.11 0.15
3.8: 0.40 0.09 0.25 0.02 0.00 0.24 0.15
4.0: 0.27 0.06 0.16 0.03 0.01 0.11 0.16
4.2: 0.20 0.04 0.09 0.05 0.00 0.06 0.14
4.4: 0.09 0.02 0.04 0.02 0.00 0.03 0.05
4.6: 0.03 0.01 0.02 0.01 0.00 0.00 0.03
4.8: 0.08 0.02 0.05 0.01 0.00 0.00 0.08
5.0: 0.07 0.01 0.05 0.00 0.00 0.00 0.07
5.2: 0.01 0.00 0.00 0.00 0.00 0.00 0.01
5.6: 0.01 0.00 0.00 0.00 0.00 0.01 0.00
5.8: 0.03 0.00 0.00 0.00 0.00 0.02 0.01
6.0: 0.05 0.00 0.00 0.00 0.00 0.03 0.02

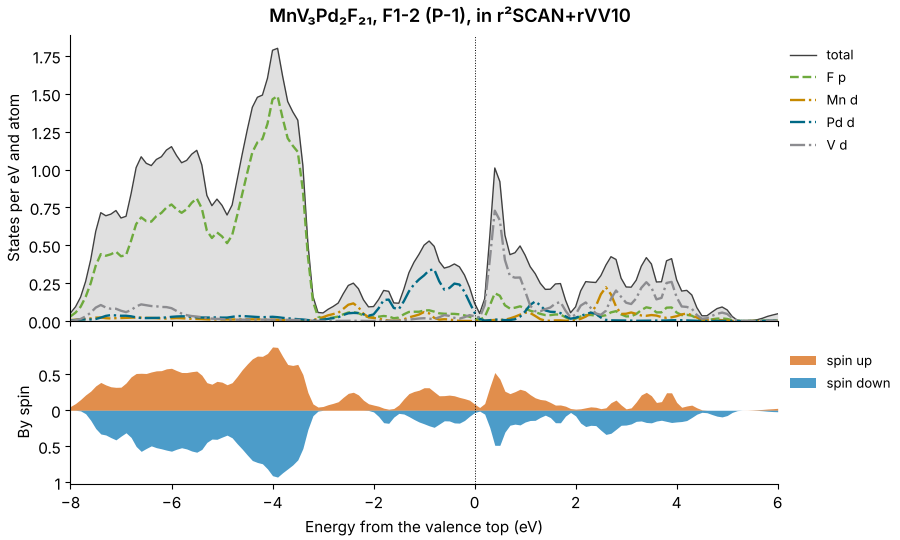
Density of states of F1-2, smeared by 0.1 eV. The gap on the k-mesh is 0.32 eV. The valence top has most weight on Pd d, and the conduction bottom on V d. No bands along a path were calculated for this cell of 54 atoms.

F1-SQS, a special quasirandom structure of polymorph F1, has 54 atoms in the cell that was calculated.
The relaxation didn't finish. Its last structure:
P1; a 7.433, b 7.441, c 13.498, α 94.7, β 92.9, γ 91.8
Mn 0.999 0.257 0.245
Mn 0.511 0.512 0.494
V 0.987 0.713 0.757
V 0.617 0.936 0.255
V 0.497 0.500 0.002
V 0.496 0.002 0.999
V 0.995 0.993 0.003
V 0.009 0.507 0.493
Pd 0.363 0.041 0.746
Pd 0.998 0.497 0.007
Pd 0.028 0.011 0.497
Pd 0.522 0.011 0.506
F 0.485 0.257 0.730
F 0.202 0.076 0.636
F 0.478 0.021 0.141
F 0.524 0.087 0.345
F 0.533 0.002 0.864
F 0.523 0.930 0.652
F 0.447 0.778 0.254
F 0.756 0.860 0.347
F 0.272 0.561 0.050
F 0.063 0.736 0.460
F 0.467 0.739 0.456
F 0.239 0.939 0.983
F 0.756 0.056 0.023
F 0.564 0.290 0.533
F 0.970 0.281 0.530
F 0.725 0.437 0.958
F 0.433 0.248 0.005
F 0.789 0.954 0.537
F 0.557 0.758 0.000
F 0.265 0.065 0.455
F 0.477 0.583 0.617
F 0.414 0.508 0.881
F 0.584 0.509 0.124
F 0.543 0.444 0.368
F 0.925 0.880 0.879
F 0.975 0.779 0.053
F 0.051 0.588 0.637
F 0.030 0.084 0.325
F 0.764 0.570 0.512
F 0.060 0.572 0.856
F 0.257 0.451 0.474
F 0.943 0.420 0.154
F 0.755 0.160 0.231
F 0.206 0.156 0.833
F 0.749 0.830 0.168
F 0.236 0.804 0.769
F 0.030 0.215 0.968
F 0.934 0.903 0.702
F 0.056 0.091 0.139
F 0.943 0.419 0.353
F 0.777 0.605 0.753
F 0.220 0.333 0.256
Mn has 6 F at 1.71–1.93 Å; V has 6 F at 1.70–2.05 Å; Pd has 5 or 6 F at 1.86–2.28 Å.
By those neighbours, no two Mn share an anion; the V polyhedra share corners with one another and form sheets; the Pd polyhedra share corners with one another and form isolated groups and chains. All the bonds between cations and anions together form a three-dimensional network.
Volume 13.75 Å³/atom. Energy +80.5 meV/atom above DFT's lowest, where the learned potential had +91.4 above its own lowest of these.
On the final k-mesh, 3×3×2, the largest force is 0.116 eV/Å.
The gap is 0.08 eV, and the smallest direct one 0.12 eV.
The valence top lies at k = (0.333, 0.333, 0.000) in the calculated cell's axes in the down spin, and is 77% V d and 21% F p. Its inverse masses along x, y and z are 0.00, 0.01 and 0.01 per electron mass.
The conduction bottom lies at k = (0.333, 0.333, 0.000) in the calculated cell's axes in the up spin, and is 57% V d, 23% Pd d and 17% F p. Its inverse masses along x, y and z are -0.03, -0.38 and 0.10 per electron mass.
The net moment's size is 10.41 μB for the 54 atoms, with F -0.03 to 0.10, V -0.92 to 1.56, Mn 2.77 to 2.79 and Pd -0.14 to 1.51 in the atoms' spheres.
The relaxation and the bands in r²SCAN+rVV10 took 11406 s on 60 CPU cores (AMD EPYC), not counting earlier runs of it.

F2-1, one ordering of polymorph F2, has 54 atoms in the cell that was calculated.
Its relaxation, from the learned potential's structure, with the volume in Å³/atom, the pressure in GPa, the largest force in eV/Å and the energy in meV/atom above the last step's:
14.648 +1.07 0.424 +2.20
14.357 +1.49 0.449 +1.97
14.353 +0.05 0.102 +0.43
14.380 -0.43 0.132 +0.50
14.333 -0.05 0.046 +0.10
14.327 -0.06 0.048 +0.10
14.327 -0.11 0.148 +0.28
14.042 +0.36 0.146 +0.61
14.305 -0.07 0.105 +0.43
14.293 +0.06 0.025 +0.13
14.293 +0.04 0.151 +0.87
14.009 +0.54 0.130 +1.23
14.259 +0.08 0.096 +0.78
14.261 +0.06 0.064 +0.74
14.261 +0.02 0.176 +0.12
14.548 -0.39 0.172 +0.48
14.248 +0.05 0.039 0.00
Relaxed:
P1; a 7.045, b 7.151, c 15.636, α 85.5, β 78.8, γ 86.3
Mn 0.998 0.509 0.499
Mn 0.498 0.008 0.999
V 0.866 0.607 0.265
V 0.130 0.409 0.733
V 0.238 0.955 0.229
V 0.758 0.060 0.769
V 0.498 0.508 0.999
V 0.498 0.009 0.499
Pd 0.998 0.008 0.999
Pd 0.498 0.509 0.499
Pd 0.998 0.009 0.499
Pd 0.998 0.508 0.999
F 0.652 0.850 0.781
F 0.879 0.047 0.662
F 0.035 0.032 0.186
F 0.431 0.818 0.256
F 0.652 0.114 0.886
F 0.564 0.196 0.742
F 0.345 0.165 0.218
F 0.116 0.968 0.336
F 0.027 0.248 0.047
F 0.913 0.749 0.532
F 0.744 0.434 0.541
F 0.713 0.022 0.050
F 0.283 0.993 0.948
F 0.252 0.584 0.457
F 0.083 0.269 0.466
F 0.968 0.768 0.951
F 0.578 0.760 0.971
F 0.242 0.927 0.540
F 0.418 0.256 0.027
F 0.754 0.091 0.457
F 0.555 0.945 0.601
F 0.460 0.499 0.893
F 0.536 0.517 0.105
F 0.441 0.073 0.397
F 0.156 0.347 0.840
F 0.840 0.667 0.158
F 0.066 0.454 0.621
F 0.929 0.564 0.377
F 0.582 0.765 0.462
F 0.234 0.590 0.035
F 0.414 0.253 0.536
F 0.762 0.425 0.963
F 0.994 0.396 0.240
F 0.962 0.984 0.812
F 0.344 0.901 0.113
F 0.872 0.309 0.764
F 0.002 0.619 0.759
F 0.207 0.187 0.699
F 0.123 0.707 0.234
F 0.648 0.506 0.302
F 0.348 0.509 0.696
F 0.788 0.829 0.298
Mn has 6 F at 1.85–2.06 Å; V has 6 F at 1.70–1.99 Å; Pd has 4 F at 1.96–2.01 Å.
By those neighbours, no two Mn share an anion; the V polyhedra share corners with one another and form isolated groups; the Pd polyhedra share corners with one another and form isolated groups and chains. All the bonds between cations and anions together form a three-dimensional network.

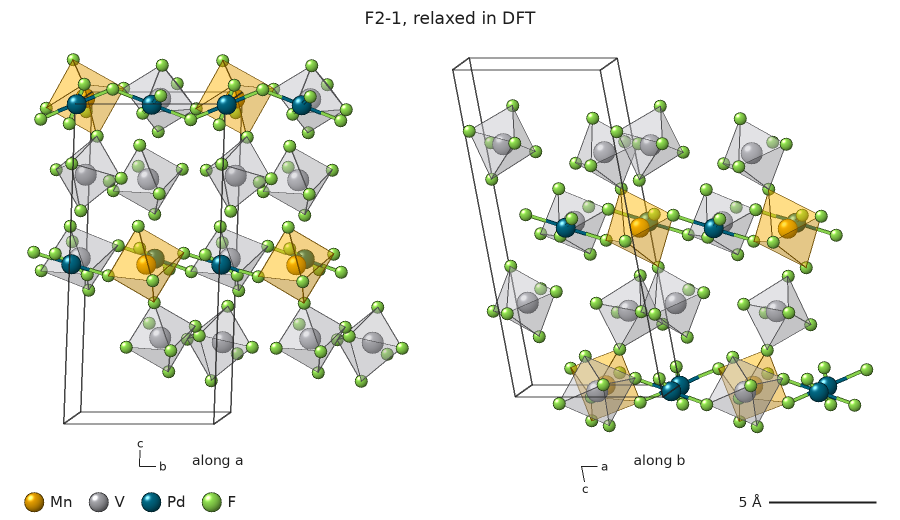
F2-1, relaxed in DFT, seen along a (left) and along b (right), with its conventional cell outlined. Polyhedra are drawn round Mn and V.

Volume 14.25 Å³/atom. Energy +8.6 meV/atom above DFT's lowest, where the learned potential had +4.6 above its own lowest of these.
On the final k-mesh, 4×3×2, the largest force is 0.049 eV/Å.
The gap is 0.68 eV, and direct to within 0.005 eV.
The valence top lies at k = (0.000, 0.000, 0.000) in the calculated cell's axes in the up spin, and is 62% Pd d, 15% F p, 14% V d and 6% Mn d. Its inverse masses along x, y and z are 0.15, 0.21 and 0.13 per electron mass.
The conduction bottom lies at k = (0.000, 0.000, 0.500) in the calculated cell's axes in the up spin, and is 39% Mn d, 22% Pd d, 21% F p and 16% V d. Its inverse masses along x, y and z are 0.19, -0.02 and 0.01 per electron mass.
The net moment's size is 10.00 μB for the 54 atoms, with V 0.02 to 0.89, Mn 3.65 and Pd 0.00 to 0.05 in the atoms' spheres.
The relaxation and the bands in r²SCAN+rVV10 took 14109 s on 60 CPU cores (Intel(R) Xeon(R) Processor), not counting earlier runs of it.
The density of states per eV and atom, smeared by 0.1 eV, against the energy in eV from the valence top. An orbital's share counts only what lies in the atoms' spheres. Energies with no states are left out. Columns: total, F p, V d, Mn d, Pd d, up, down.
-7.8: 0.04 0.02 0.00 0.00 0.00 0.04 0.00
-7.6: 0.12 0.07 0.00 0.01 0.01 0.08 0.03
-7.4: 0.31 0.19 0.01 0.02 0.03 0.20 0.11
-7.2: 0.41 0.25 0.02 0.02 0.04 0.23 0.18
-7.0: 0.55 0.35 0.05 0.02 0.04 0.26 0.29
-6.8: 0.79 0.50 0.11 0.01 0.02 0.39 0.40
-6.6: 0.56 0.35 0.07 0.02 0.02 0.30 0.26
-6.4: 0.77 0.49 0.08 0.02 0.02 0.42 0.35
-6.2: 1.04 0.67 0.10 0.02 0.02 0.53 0.51
-6.0: 1.21 0.79 0.11 0.02 0.02 0.61 0.60
-5.8: 1.27 0.83 0.10 0.02 0.03 0.61 0.66
-5.6: 1.25 0.83 0.10 0.02 0.02 0.63 0.62
-5.4: 1.20 0.81 0.08 0.02 0.02 0.58 0.62
-5.2: 0.87 0.61 0.04 0.02 0.02 0.46 0.41
-5.0: 0.79 0.57 0.01 0.01 0.02 0.34 0.45
-4.8: 0.92 0.67 0.01 0.01 0.03 0.46 0.46
-4.6: 0.95 0.71 0.01 0.01 0.03 0.48 0.48
-4.4: 0.94 0.72 0.01 0.01 0.02 0.45 0.49
-4.2: 0.82 0.64 0.01 0.01 0.02 0.43 0.39
-4.0: 1.12 0.89 0.01 0.01 0.02 0.56 0.56
-3.8: 1.48 1.21 0.01 0.01 0.01 0.70 0.78
-3.6: 1.80 1.48 0.01 0.01 0.02 0.89 0.91
-3.4: 1.64 1.37 0.01 0.01 0.01 0.80 0.84
-3.2: 0.88 0.74 0.01 0.01 0.00 0.45 0.43
-3.0: 0.82 0.69 0.00 0.01 0.00 0.43 0.39
-2.8: 0.70 0.59 0.01 0.01 0.00 0.31 0.39
-2.6: 0.15 0.09 0.00 0.04 0.00 0.09 0.06
-2.4: 0.16 0.05 0.00 0.10 0.01 0.16 0.00
-2.2: 0.20 0.05 0.00 0.12 0.01 0.20 0.00
-2.0: 0.12 0.03 0.00 0.08 0.00 0.12 0.00
-1.8: 0.01 0.00 0.00 0.01 0.00 0.01 0.00
-1.6: 0.03 0.00 0.00 0.00 0.02 0.02 0.01
-1.4: 0.17 0.02 0.00 0.01 0.12 0.10 0.07
-1.2: 0.40 0.06 0.00 0.01 0.29 0.20 0.21
-1.0: 0.62 0.08 0.01 0.01 0.45 0.32 0.30
-0.8: 0.74 0.09 0.01 0.02 0.54 0.37 0.37
-0.6: 0.29 0.04 0.01 0.02 0.18 0.18 0.12
-0.4: 0.43 0.06 0.02 0.05 0.23 0.26 0.17
-0.2: 0.46 0.06 0.06 0.03 0.25 0.28 0.18
0.0: 0.19 0.02 0.04 0.01 0.09 0.13 0.05
0.2: 0.01 0.00 0.00 0.00 0.00 0.01 0.00
0.6: 0.06 0.01 0.01 0.02 0.01 0.06 0.00
0.8: 0.31 0.06 0.15 0.05 0.03 0.23 0.08
1.0: 0.57 0.10 0.36 0.02 0.04 0.30 0.27
1.2: 1.22 0.23 0.78 0.01 0.10 0.63 0.59
1.4: 0.86 0.17 0.52 0.01 0.10 0.47 0.39
1.6: 0.22 0.05 0.08 0.01 0.07 0.15 0.07
1.8: 0.12 0.03 0.03 0.01 0.04 0.07 0.06
2.0: 0.25 0.05 0.12 0.01 0.05 0.08 0.17
2.2: 0.24 0.04 0.14 0.01 0.03 0.03 0.20
2.4: 0.07 0.01 0.02 0.02 0.01 0.01 0.05
2.6: 0.12 0.01 0.03 0.06 0.00 0.00 0.12
2.8: 0.32 0.03 0.07 0.18 0.01 0.00 0.32
3.0: 0.26 0.02 0.04 0.17 0.00 0.00 0.26
3.2: 0.19 0.03 0.09 0.04 0.00 0.05 0.14
3.4: 0.29 0.05 0.17 0.04 0.00 0.13 0.16
3.6: 0.20 0.03 0.11 0.04 0.00 0.07 0.13
3.8: 0.36 0.07 0.20 0.05 0.00 0.21 0.15
4.0: 0.25 0.05 0.15 0.03 0.00 0.10 0.15
4.2: 0.39 0.09 0.24 0.02 0.00 0.23 0.17
4.4: 0.43 0.10 0.27 0.02 0.00 0.24 0.18
4.6: 0.20 0.05 0.11 0.03 0.00 0.07 0.14
4.8: 0.11 0.02 0.05 0.03 0.00 0.00 0.11
5.0: 0.15 0.03 0.09 0.01 0.00 0.00 0.15
5.2: 0.03 0.01 0.02 0.00 0.00 0.00 0.03
6.0: 0.01 0.00 0.00 0.00 0.00 0.01 0.00
6.2: 0.04 0.00 0.00 0.00 0.00 0.02 0.02
6.4: 0.06 0.01 0.00 0.00 0.00 0.03 0.02
6.6: 0.10 0.01 0.00 0.00 0.00 0.05 0.05
6.8: 0.08 0.01 0.00 0.00 0.00 0.03 0.04
7.0: 0.06 0.01 0.00 0.00 0.00 0.03 0.03
7.2: 0.04 0.00 0.00 0.00 0.00 0.02 0.02
7.4: 0.03 0.00 0.00 0.00 0.00 0.02 0.01
7.6: 0.09 0.01 0.00 0.00 0.00 0.05 0.04
7.8: 0.13 0.02 0.00 0.00 0.00 0.07 0.06
8.0: 0.14 0.02 0.00 0.00 0.00 0.07 0.07
8.2: 0.12 0.01 0.00 0.00 0.00 0.06 0.06
8.4: 0.11 0.01 0.00 0.00 0.00 0.06 0.05
8.6: 0.14 0.02 0.00 0.00 0.00 0.08 0.07
8.8: 0.11 0.01 0.00 0.00 0.00 0.05 0.06
9.0: 0.15 0.02 0.00 0.00 0.00 0.08 0.07
9.2: 0.20 0.03 0.00 0.00 0.00 0.10 0.10
9.4: 0.17 0.02 0.00 0.00 0.00 0.08 0.08
9.6: 0.18 0.02 0.00 0.00 0.00 0.09 0.09
9.8: 0.19 0.02 0.00 0.00 0.00 0.10 0.09
10.0: 0.18 0.02 0.00 0.00 0.00 0.09 0.08
10.2: 0.18 0.02 0.00 0.00 0.00 0.09 0.09
10.4: 0.15 0.02 0.00 0.00 0.00 0.07 0.08
10.6: 0.17 0.02 0.00 0.00 0.00 0.09 0.08
10.8: 0.20 0.02 0.00 0.00 0.00 0.10 0.10
11.0: 0.22 0.02 0.00 0.00 0.00 0.12 0.10
11.2: 0.23 0.02 0.00 0.00 0.00 0.12 0.11
11.4: 0.25 0.03 0.00 0.00 0.00 0.13 0.12

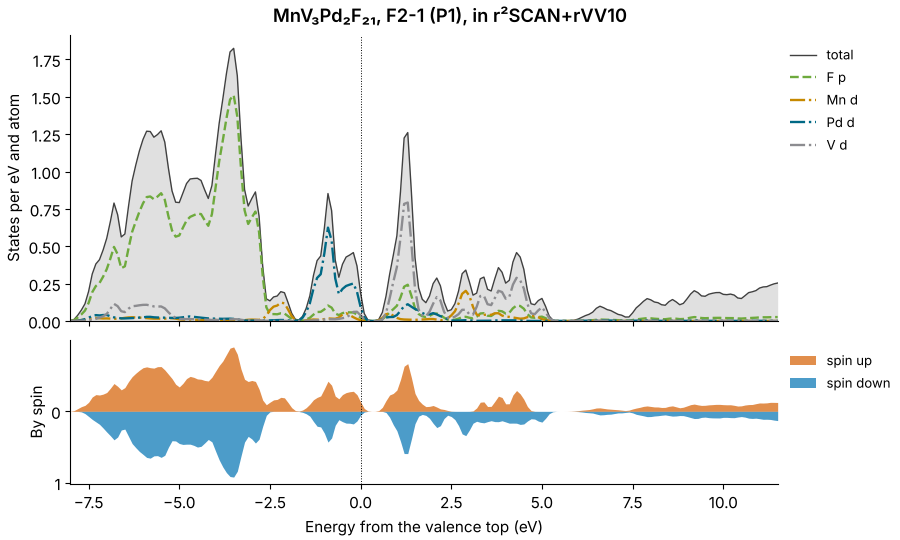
Density of states of F2-1, smeared by 0.1 eV. The gap on the k-mesh is 0.68 eV. The valence top has most weight on Pd d, and the conduction bottom on Mn d. No bands along a path were calculated for this cell of 54 atoms.

F2-2, an ordering of polymorph F2, has 54 atoms in the cell that was calculated.
Relaxed:
P1; a 7.093, b 7.224, c 15.292, α 78.3, β 80.0, γ 88.6
Mn 0.498 0.010 0.999
Mn 0.998 0.510 0.999
V 0.844 0.511 0.251
V 0.151 0.509 0.747
V 0.211 0.894 0.234
V 0.785 0.125 0.764
V 0.498 0.510 0.999
V 0.498 0.009 0.499
Pd 0.998 0.509 0.499
Pd 0.998 0.010 0.999
Pd 0.498 0.509 0.499
Pd 0.998 0.009 0.499
F 0.671 0.916 0.771
F 0.928 0.137 0.659
F 0.033 0.003 0.174
F 0.383 0.749 0.277
F 0.650 0.147 0.880
F 0.611 0.269 0.721
F 0.326 0.102 0.227
F 0.066 0.884 0.339
F 0.076 0.267 0.005
F 0.910 0.745 0.540
F 0.733 0.414 0.544
F 0.718 0.030 0.048
F 0.279 0.989 0.950
F 0.262 0.604 0.454
F 0.086 0.273 0.458
F 0.920 0.753 0.992
F 0.573 0.771 0.969
F 0.242 0.917 0.542
F 0.424 0.249 0.029
F 0.754 0.101 0.456
F 0.555 0.941 0.607
F 0.478 0.520 0.887
F 0.518 0.500 0.111
F 0.442 0.078 0.391
F 0.086 0.573 0.862
F 0.910 0.448 0.136
F 0.192 0.437 0.643
F 0.802 0.582 0.355
F 0.585 0.776 0.470
F 0.238 0.583 0.024
F 0.410 0.242 0.528
F 0.758 0.436 0.974
F 0.990 0.325 0.286
F 0.965 0.018 0.823
F 0.347 0.872 0.118
F 0.906 0.362 0.772
F 0.004 0.695 0.712
F 0.234 0.301 0.806
F 0.089 0.658 0.226
F 0.635 0.385 0.275
F 0.360 0.636 0.722
F 0.762 0.720 0.192
Mn has 6 F at 1.81–2.04 Å; V has 6 F at 1.70–2.00 Å; Pd has 4 F at 1.97–2.01 Å.
By those neighbours, no two Mn share an anion; the V polyhedra share corners with one another and form isolated groups; the Pd polyhedra share corners with one another and form isolated groups and sheets. All the bonds between cations and anions together form sheets.
Volume 13.99 Å³/atom. Energy +10.6 meV/atom above DFT's lowest, where the learned potential had +6.8 above its own lowest of these.
On the final k-mesh, 5×5×3, the largest force is 0.044 eV/Å.
It is a metal, with 0.143 states per eV and atom at the Fermi level (0.110 up and 0.033 down), whose weight in the atoms' spheres is 51% Pd d, 21% V d, 16% F p and 10% Mn d.
The net moment's size is 10.03 μB for the 54 atoms, with V 0.02 to 0.92, Mn 3.70 and Pd 0.00 to 0.05 in the atoms' spheres.
The relaxation and the bands in r²SCAN+rVV10 took 17237 s on 60 CPU cores (AMD EPYC), not counting earlier runs of it.

F3-1, one ordering of polymorph F3, has 54 atoms in the cell that was calculated.
Relaxed:
P1; a 7.048, b 7.149, c 15.615, α 87.5, β 81.0, γ 87.9
Mn 0.980 0.603 0.503
Mn 0.501 0.910 0.006
V 0.893 0.563 0.270
V 0.087 0.555 0.731
V 0.260 0.929 0.236
V 0.788 0.998 0.772
V 0.498 0.412 0.008
V 0.483 0.105 0.497
Pd 0.997 0.919 0.010
Pd 0.482 0.606 0.499
Pd 0.982 0.104 0.499
Pd 0.997 0.418 0.009
F 0.658 0.824 0.737
F 0.975 0.785 0.785
F 0.358 0.838 0.126
F 0.452 0.810 0.272
F 0.625 0.176 0.762
F 0.926 0.044 0.672
F 0.371 0.136 0.211
F 0.147 0.984 0.338
F 0.924 0.167 0.056
F 0.921 0.847 0.473
F 0.721 0.574 0.550
F 0.896 0.623 0.161
F 0.180 0.354 0.684
F 0.237 0.634 0.451
F 0.033 0.356 0.534
F 0.069 0.672 0.964
F 0.446 0.666 0.976
F 0.417 0.348 0.540
F 0.553 0.152 0.036
F 0.548 0.863 0.454
F 0.554 0.036 0.596
F 0.444 0.342 0.910
F 0.558 0.471 0.107
F 0.422 0.182 0.398
F 0.940 0.116 0.829
F 0.028 0.358 0.249
F 0.298 0.678 0.708
F 0.810 0.782 0.306
F 0.230 0.017 0.535
F 0.238 0.384 0.061
F 0.739 0.191 0.460
F 0.759 0.446 0.956
F 0.145 0.678 0.258
F 0.664 0.931 0.885
F 0.055 0.983 0.189
F 0.124 0.476 0.833
F 0.727 0.831 0.044
F 0.850 0.486 0.742
F 0.271 0.998 0.973
F 0.925 0.511 0.387
F 0.040 0.668 0.623
F 0.674 0.463 0.287
Mn has 6 F at 1.84–2.06 Å; V has 6 F at 1.70–2.00 Å; Pd has 4 F at 1.95–2.02 Å.
By those neighbours, no two Mn share an anion; the V polyhedra share corners with one another and form isolated groups; the Pd polyhedra share corners with one another and form isolated groups and chains. All the bonds between cations and anions together form a three-dimensional network.
Volume 14.37 Å³/atom. Energy +12.6 meV/atom above DFT's lowest, where the learned potential had +6.4 above its own lowest of these.
On the final k-mesh, 4×3×2, the largest force is 0.024 eV/Å.
The gap is 0.59 eV, and direct to within 0.005 eV.
The valence top lies at k = (0.000, 0.000, 0.000) in the calculated cell's axes in the up spin, and is 47% Pd d, 32% V d and 17% F p. Its inverse masses along x, y and z are 0.23, 0.29 and 0.05 per electron mass.
The conduction bottom lies at k = (0.000, 0.000, 0.500) in the calculated cell's axes in the up spin, and is 39% Mn d, 21% Pd d, 21% F p and 17% V d. Its inverse masses along x, y and z are 0.06, 0.21 and 0.01 per electron mass.
The net moment's size is 10.00 μB for the 54 atoms, with V 0.02 to 0.93 and Mn 3.65 in the atoms' spheres.
The relaxation and the bands in r²SCAN+rVV10 took 199.35 CPU core-hours.

F3-2, an ordering of polymorph F3, has 54 atoms in the cell that was calculated.
Relaxed:
P1; a 7.079, b 7.086, c 15.146, α 94.3, β 94.4, γ 92.4
Mn 0.477 0.109 0.003
Mn 0.982 0.603 0.004
V 0.054 0.576 0.253
V 0.851 0.401 0.761
V 0.744 0.120 0.227
V 0.218 0.032 0.764
V 0.482 0.608 0.004
V 0.590 0.792 0.503
Pd 0.090 0.290 0.508
Pd 0.979 0.104 0.001
Pd 0.589 0.292 0.508
Pd 0.091 0.790 0.505
F 0.407 0.183 0.745
F 0.094 0.276 0.789
F 0.611 0.199 0.124
F 0.636 0.296 0.288
F 0.326 0.823 0.749
F 0.122 0.027 0.655
F 0.569 0.949 0.234
F 0.889 0.056 0.314
F 0.056 0.842 0.977
F 0.140 0.034 0.455
F 0.350 0.306 0.566
F 0.087 0.629 0.135
F 0.646 0.511 0.739
F 0.829 0.277 0.452
F 0.046 0.548 0.557
F 0.903 0.363 0.028
F 0.537 0.356 0.967
F 0.650 0.561 0.552
F 0.424 0.865 0.041
F 0.530 0.027 0.456
F 0.518 0.884 0.605
F 0.500 0.680 0.898
F 0.466 0.555 0.112
F 0.657 0.710 0.400
F 0.012 0.940 0.804
F 0.824 0.646 0.232
F 0.760 0.221 0.820
F 0.253 0.445 0.248
F 0.842 0.888 0.536
F 0.744 0.683 0.033
F 0.338 0.691 0.471
F 0.223 0.527 0.973
F 0.930 0.321 0.208
F 0.316 0.059 0.885
F 0.872 0.986 0.151
F 0.891 0.536 0.874
F 0.247 0.181 0.045
F 0.003 0.573 0.727
F 0.704 0.030 0.964
F 0.016 0.521 0.360
F 0.831 0.265 0.660
F 0.163 0.791 0.289
Mn has 6 F at 1.84–2.06 Å; V has 6 F at 1.70–2.02 Å; Pd has 4 F at 1.95–2.02 Å.
By those neighbours, no two Mn share an anion; the V polyhedra share corners with one another and form isolated groups; the Pd polyhedra share corners with one another and form isolated groups and sheets. All the bonds between cations and anions together form sheets.
Volume 13.97 Å³/atom. Energy +11.8 meV/atom above DFT's lowest, where the learned potential had +6.8 above its own lowest of these.
On the final k-mesh, 3×3×2, the largest force is 0.026 eV/Å.
It is a metal, with 0.113 states per eV and atom at the Fermi level (0.090 up and 0.023 down), whose weight in the atoms' spheres is 48% Pd d, 21% V d, 16% F p and 12% Mn d.
The net moment's size is 8.01 μB for the 54 atoms, with V -0.90 to 0.84 and Mn 3.67 to 3.70 in the atoms' spheres.
The relaxation and the bands in r²SCAN+rVV10 took 9932 s on 60 CPU cores (Intel(R) Xeon(R) Processor), not counting earlier runs of it.

S144, an ordered state, has 54 atoms in the cell that was calculated.
Relaxed:
P-1; a 7.087, b 7.091, c 16.234, α 96.2, β 101.9, γ 90.1
Mn 1g 0.000 0.500 0.500
Mn 1c 0.000 0.500 0.000
V 2i 0.180 0.752 0.723
V 2i 0.866 0.367 0.771
V 1e 0.500 0.500 0.000
V 1f 0.500 0.000 0.500
Pd 1a 0.000 0.000 0.000
Pd 1b 0.000 0.000 0.500
Pd 1h 0.500 0.500 0.500
Pd 1d 0.500 0.000 0.000
F 2i 0.316 0.760 0.206
F 2i 0.239 0.617 0.334
F 2i 0.016 0.369 0.883
F 2i 0.004 0.174 0.748
F 2i 0.964 0.728 0.956
F 2i 0.775 0.573 0.535
F 2i 0.001 0.731 0.453
F 2i 0.727 0.035 0.950
F 2i 0.267 0.564 0.035
F 2i 0.234 0.036 0.454
F 2i 0.527 0.879 0.404
F 2i 0.597 0.436 0.100
F 2i 0.066 0.209 0.308
F 2i 0.404 0.650 0.742
F 2i 0.567 0.236 0.464
F 2i 0.601 0.753 0.035
F 2i 0.091 0.512 0.753
F 2i 0.210 0.412 0.194
F 2i 0.805 0.148 0.173
F 2i 0.845 0.381 0.387
F 2i 0.746 0.050 0.314
Mn has 6 F at 1.84–2.05 Å; V has 6 F at 1.71–1.98 Å; Pd has 4 F at 1.97–1.99 Å.
By those neighbours, no two Mn share an anion; the V polyhedra share corners with one another and form isolated groups; the Pd polyhedra share corners with one another and form isolated groups and chains. All the bonds between cations and anions together form a three-dimensional network.
Volume 14.69 Å³/atom. Energy +15.0 meV/atom above DFT's lowest, where the learned potential had +7.7 above its own lowest of these.
On the final k-mesh, 4×4×2, the largest force is 0.029 eV/Å.
The gap is 0.67 eV, and direct to within 0.005 eV.
The valence top lies at k = (0.500, 0.000, 0.500) in the calculated cell's axes in the up spin, and is 69% V d, 17% F p and 12% Pd d. Its inverse masses along x, y and z are 0.22, 0.09 and 0.00 per electron mass.
The conduction bottom lies at k = (0.250, 0.000, 0.000) in the calculated cell's axes in the up spin, and is 41% Mn d, 26% Pd d, 21% F p and 9% V d. Its inverse masses along x, y and z are 0.07, 0.34 and 0.00 per electron mass.
The net moment's size is 10.00 μB for the 54 atoms, with V 0.02 to 0.90 and Mn 3.66 to 3.69 in the atoms' spheres.
The relaxation and the bands in r²SCAN+rVV10 took 15548 s on 60 CPU cores (Intel(R) Xeon(R) Processor), not counting earlier runs of it.

S160, an ordered state, has 27 atoms in the cell that was calculated.
Its relaxation, from the learned potential's structure, with the volume in Å³/atom, the pressure in GPa, the largest force in eV/Å and the energy in meV/atom above the last step's:
13.686 +1.04 0.431 +3.05
13.414 +1.50 0.456 +2.59
13.292 +0.48 0.198 +0.77
13.253 -0.46 0.299 +1.48
13.316 -0.08 0.095 +0.33
13.339 -0.17 0.134 +0.33
13.330 +0.04 0.060 +0.22
13.307 +0.11 0.055 +0.14
13.311 +0.04 0.056 +0.06
13.343 -0.06 0.049 +0.07
13.327 +0.04 0.028 0.00
Relaxed:
P1; a 4.857, b 5.277, c 14.239, α 92.8, β 99.2, γ 90.2
Mn 0.430 0.906 0.525
V 0.914 0.406 0.519
V 0.290 0.663 0.754
V 0.752 0.850 0.214
Pd 0.648 0.210 0.002
Pd 0.143 0.705 0.004
F 0.957 0.018 0.956
F 0.332 0.392 0.047
F 0.985 0.015 0.155
F 0.444 0.691 0.220
F 0.459 0.880 0.837
F 0.738 0.417 0.406
F 0.486 0.941 0.410
F 0.108 0.429 0.648
F 0.376 0.871 0.652
F 0.582 0.491 0.737
F 0.082 0.095 0.503
F 0.774 0.719 0.556
F 0.981 0.830 0.737
F 0.943 0.825 0.323
F 0.228 0.572 0.489
F 0.191 0.468 0.836
F 0.856 0.578 0.153
F 0.638 0.235 0.568
F 0.584 0.136 0.226
F 0.789 0.519 0.951
F 0.501 0.897 0.055
Mn has 6 F at 1.72–2.02 Å; V has 5 or 6 F at 1.68–1.99 Å, not counting any longer bonds; Pd has 4 F at 1.97–2.02 Å.
By those neighbours, no two Mn share an anion; the V polyhedra share corners with one another and form isolated groups; the Pd polyhedra share corners with one another and form sheets. All the bonds between cations and anions together form isolated groups and sheets.

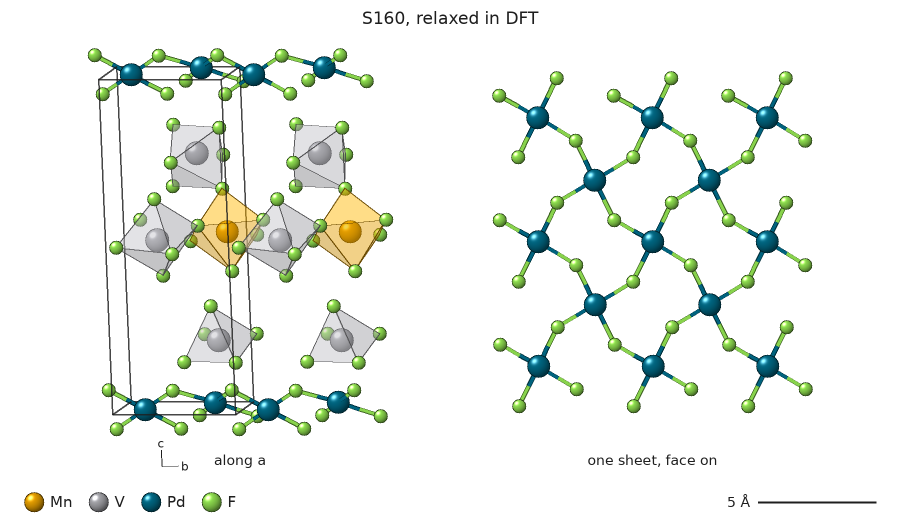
S160, relaxed in DFT, seen along a (left) and as one sheet, face on (right), with its conventional cell outlined. Polyhedra are drawn round Mn and V.

Volume 13.33 Å³/atom. Energy +6.9 meV/atom above DFT's lowest, where the learned potential had +8.1 above its own lowest of these.
On the final k-mesh, 5×5×2, the largest force is 0.023 eV/Å.
The gap is 0.34 eV, and direct.
The valence top lies at Γ in the down spin, and is 80% Pd d, 10% F p and 6% V d. Its inverse masses along x, y and z are 0.23, 0.16 and 0.01 per electron mass.
The conduction bottom lies at Γ in the down spin, and is 72% V d, 18% F p and 9% Pd d. Its inverse masses along x, y and z are 0.02, 0.04 and 0.00 per electron mass.
The net moment's size is 3.00 μB for the 27 atoms, with V -0.86 to 0.00 and Mn 3.60 in the atoms' spheres.
The relaxation and the bands in r²SCAN+rVV10 took 5640 s on 60 CPU cores (Intel(R) Xeon(R) Processor).
The bands nearest the valence top, in eV from it, for the up spin:
Γ: -1.35 -1.24 -1.03 -0.77 -0.72 -0.28 -0.17 -0.01 0.51 0.71 0.90 0.93 1.18 1.26 1.35 1.39
X: -0.91 -0.83 -0.80 -0.67 -0.51 -0.42 -0.31 -0.12 0.53 0.74 0.91 1.23 1.35 1.38 1.43 1.48
Y: -0.98 -0.91 -0.82 -0.68 -0.56 -0.47 -0.26 -0.19 0.53 0.82 0.84 1.16 1.34 1.38 1.38 1.58
Z: -1.35 -1.24 -1.03 -0.77 -0.72 -0.28 -0.17 -0.01 0.51 0.71 0.90 0.93 1.18 1.26 1.35 1.39
R_2: -1.44 -1.20 -1.07 -0.58 -0.46 -0.38 -0.18 -0.04 0.52 0.83 0.84 1.17 1.22 1.36 1.39 1.58
T_2: -0.98 -0.91 -0.82 -0.68 -0.56 -0.47 -0.26 -0.19 0.53 0.82 0.84 1.16 1.34 1.38 1.38 1.58
U_2: -0.91 -0.83 -0.80 -0.67 -0.51 -0.42 -0.31 -0.12 0.53 0.74 0.91 1.23 1.35 1.38 1.42 1.48
V_2: -1.44 -1.20 -1.07 -0.58 -0.46 -0.38 -0.18 -0.04 0.52 0.83 0.84 1.17 1.22 1.36 1.39 1.58
0.5 of the way from Γ to X: -1.13 -1.01 -0.91 -0.67 -0.54 -0.39 -0.27 -0.06 0.52 0.73 0.92 0.99 1.20 1.32 1.37 1.39
0.5 of the way from Y to Γ: -1.16 -1.01 -0.90 -0.72 -0.51 -0.40 -0.29 -0.09 0.52 0.77 0.89 1.02 1.18 1.32 1.34 1.39
0.5 of the way from Γ to Z: -1.35 -1.24 -1.03 -0.77 -0.72 -0.28 -0.17 -0.01 0.51 0.71 0.90 0.93 1.18 1.26 1.35 1.39
0.5 of the way from R_2 to Γ: -1.25 -1.10 -0.87 -0.68 -0.47 -0.39 -0.25 -0.09 0.53 0.77 0.89 1.15 1.21 1.29 1.36 1.39
0.5 of the way from Γ to T_2: -1.16 -1.01 -0.90 -0.72 -0.51 -0.40 -0.29 -0.09 0.52 0.77 0.89 1.02 1.18 1.32 1.34 1.39
0.5 of the way from U_2 to Γ: -1.13 -1.01 -0.91 -0.67 -0.54 -0.39 -0.27 -0.06 0.52 0.73 0.92 0.99 1.20 1.32 1.37 1.39
0.5 of the way from Γ to V_2: -1.21 -1.06 -0.81 -0.53 -0.52 -0.47 -0.31 -0.09 0.52 0.78 0.87 1.15 1.22 1.34 1.36 1.40
The bands nearest the valence top, in eV from it, for the down spin:
Γ: -1.34 -1.23 -1.01 -0.69 -0.46 -0.26 -0.14 0.00 0.34 0.67 0.85 0.91 0.98 1.00 1.18 1.36
X: -0.90 -0.82 -0.79 -0.67 -0.51 -0.34 -0.19 -0.11 0.36 0.68 0.85 0.98 1.02 1.23 1.35 1.40
Y: -0.98 -0.90 -0.80 -0.68 -0.56 -0.39 -0.31 -0.18 0.35 0.77 0.79 0.97 1.01 1.16 1.35 1.38
Z: -1.34 -1.23 -1.01 -0.69 -0.46 -0.26 -0.14 0.00 0.34 0.67 0.85 0.92 0.98 1.00 1.18 1.36
R_2: -1.43 -1.19 -1.05 -0.57 -0.35 -0.28 -0.14 -0.04 0.35 0.77 0.78 0.97 1.00 1.22 1.37 1.39
T_2: -0.98 -0.90 -0.80 -0.68 -0.56 -0.39 -0.31 -0.18 0.35 0.77 0.79 0.97 1.01 1.16 1.35 1.38
U_2: -0.90 -0.82 -0.79 -0.67 -0.51 -0.34 -0.19 -0.11 0.36 0.68 0.85 0.98 1.02 1.23 1.36 1.40
V_2: -1.43 -1.19 -1.05 -0.57 -0.35 -0.28 -0.14 -0.04 0.35 0.77 0.78 0.97 1.00 1.22 1.37 1.39
0.5 of the way from Γ to X: -1.12 -1.00 -0.90 -0.65 -0.37 -0.32 -0.23 -0.05 0.35 0.67 0.85 0.97 1.01 1.01 1.20 1.36
0.5 of the way from Y to Γ: -1.15 -0.99 -0.89 -0.69 -0.39 -0.38 -0.25 -0.08 0.35 0.71 0.82 0.96 1.01 1.04 1.18 1.35
0.5 of the way from Γ to Z: -1.34 -1.23 -1.01 -0.69 -0.46 -0.26 -0.14 0.00 0.34 0.67 0.85 0.92 0.98 1.00 1.18 1.36
0.5 of the way from R_2 to Γ: -1.24 -1.08 -0.86 -0.68 -0.34 -0.29 -0.22 -0.08 0.36 0.71 0.83 0.96 1.01 1.17 1.21 1.36
0.5 of the way from Γ to T_2: -1.15 -0.99 -0.89 -0.69 -0.39 -0.38 -0.25 -0.08 0.35 0.71 0.82 0.96 1.01 1.04 1.18 1.35
0.5 of the way from U_2 to Γ: -1.12 -1.00 -0.90 -0.65 -0.37 -0.32 -0.23 -0.05 0.35 0.67 0.85 0.97 1.01 1.01 1.20 1.36
0.5 of the way from Γ to V_2: -1.19 -1.04 -0.80 -0.53 -0.50 -0.31 -0.25 -0.09 0.35 0.73 0.81 0.97 1.01 1.17 1.23 1.36
The density of states per eV and atom, smeared by 0.1 eV, against the energy in eV from the valence top. An orbital's share counts only what lies in the atoms' spheres. Energies with no states are left out. Columns: total, F p, V d, Mn d, Pd d, up, down.
-7.8: 0.02 0.01 0.00 0.00 0.00 0.02 0.00
-7.6: 0.22 0.14 0.03 0.01 0.00 0.14 0.07
-7.4: 0.54 0.35 0.08 0.01 0.01 0.27 0.28
-7.2: 0.52 0.32 0.04 0.01 0.05 0.27 0.25
-7.0: 0.49 0.30 0.04 0.01 0.04 0.26 0.23
-6.8: 0.90 0.57 0.10 0.01 0.03 0.45 0.45
-6.6: 1.00 0.63 0.12 0.02 0.02 0.50 0.50
-6.4: 1.10 0.70 0.13 0.02 0.02 0.56 0.54
-6.2: 1.06 0.69 0.09 0.02 0.03 0.54 0.52
-6.0: 1.38 0.90 0.11 0.02 0.03 0.71 0.67
-5.8: 1.28 0.87 0.08 0.02 0.02 0.63 0.65
-5.6: 0.90 0.63 0.04 0.02 0.02 0.44 0.46
-5.4: 0.83 0.59 0.02 0.01 0.03 0.42 0.41
-5.2: 0.77 0.56 0.02 0.01 0.02 0.38 0.39
-5.0: 0.93 0.67 0.02 0.02 0.03 0.49 0.45
-4.8: 0.95 0.70 0.01 0.02 0.03 0.49 0.46
-4.6: 1.10 0.83 0.01 0.02 0.03 0.55 0.55
-4.4: 1.15 0.90 0.01 0.02 0.02 0.58 0.57
-4.2: 1.20 0.96 0.01 0.01 0.02 0.60 0.60
-4.0: 1.48 1.20 0.01 0.01 0.02 0.73 0.75
-3.8: 1.60 1.31 0.01 0.01 0.02 0.77 0.83
-3.6: 1.73 1.43 0.01 0.01 0.02 0.90 0.83
-3.4: 1.22 1.02 0.01 0.01 0.01 0.66 0.55
-3.2: 0.35 0.29 0.00 0.00 0.00 0.13 0.22
-3.0: 0.28 0.23 0.00 0.00 0.00 0.03 0.25
-2.8: 0.29 0.25 0.00 0.00 0.00 0.14 0.15
-2.6: 0.05 0.04 0.00 0.00 0.00 0.02 0.02
-2.2: 0.03 0.00 0.00 0.02 0.00 0.03 0.00
-2.0: 0.13 0.02 0.00 0.10 0.00 0.13 0.00
-1.8: 0.27 0.09 0.00 0.14 0.01 0.26 0.01
-1.6: 0.22 0.06 0.00 0.08 0.06 0.18 0.03
-1.4: 0.22 0.02 0.00 0.00 0.17 0.12 0.11
-1.2: 0.44 0.05 0.00 0.00 0.34 0.22 0.21
-1.0: 0.47 0.05 0.00 0.00 0.36 0.23 0.23
-0.8: 0.37 0.05 0.00 0.01 0.27 0.19 0.18
-0.6: 0.39 0.06 0.01 0.04 0.24 0.22 0.17
-0.4: 0.59 0.10 0.08 0.07 0.28 0.32 0.28
-0.2: 0.53 0.07 0.08 0.02 0.29 0.22 0.31
0.0: 0.23 0.02 0.01 0.00 0.16 0.10 0.12
0.2: 0.06 0.01 0.03 0.00 0.01 0.00 0.05
0.4: 0.20 0.03 0.14 0.00 0.01 0.07 0.13
0.6: 0.24 0.04 0.18 0.00 0.01 0.15 0.10
0.8: 0.56 0.11 0.39 0.00 0.02 0.26 0.31
1.0: 0.55 0.10 0.34 0.00 0.06 0.16 0.39
1.2: 0.61 0.12 0.35 0.04 0.06 0.33 0.28
1.4: 0.83 0.17 0.45 0.05 0.09 0.47 0.37
1.6: 0.30 0.05 0.16 0.01 0.04 0.24 0.06
1.8: 0.31 0.06 0.12 0.02 0.08 0.25 0.06
2.0: 0.10 0.03 0.00 0.00 0.06 0.05 0.05
2.2: 0.02 0.01 0.00 0.00 0.01 0.01 0.01
2.4: 0.06 0.02 0.00 0.00 0.04 0.03 0.03
2.6: 0.15 0.03 0.06 0.03 0.03 0.04 0.11
2.8: 0.41 0.05 0.22 0.09 0.01 0.18 0.23
3.0: 0.81 0.13 0.35 0.25 0.01 0.32 0.50
3.2: 0.25 0.04 0.08 0.10 0.00 0.05 0.20
3.4: 0.11 0.02 0.04 0.04 0.00 0.00 0.11
3.6: 0.14 0.02 0.07 0.04 0.00 0.03 0.11
3.8: 0.28 0.05 0.17 0.02 0.00 0.13 0.14
4.0: 0.23 0.05 0.14 0.02 0.00 0.10 0.12
4.2: 0.31 0.06 0.17 0.05 0.00 0.16 0.15
4.4: 0.48 0.11 0.30 0.04 0.00 0.28 0.20
4.6: 0.14 0.03 0.06 0.05 0.00 0.03 0.11
4.8: 0.04 0.01 0.01 0.02 0.00 0.00 0.04
5.0: 0.04 0.01 0.01 0.02 0.00 0.00 0.04
5.2: 0.01 0.00 0.00 0.00 0.00 0.00 0.01
5.4: 0.01 0.00 0.00 0.00 0.00 0.00 0.00
5.6: 0.01 0.00 0.00 0.00 0.00 0.00 0.00
5.8: 0.04 0.00 0.00 0.00 0.00 0.02 0.02
6.0: 0.02 0.00 0.00 0.00 0.00 0.01 0.01
6.2: 0.05 0.00 0.00 0.00 0.00 0.02 0.02
6.4: 0.01 0.00 0.00 0.00 0.00 0.00 0.00
6.6: 0.01 0.00 0.00 0.00 0.00 0.00 0.00
6.8: 0.04 0.00 0.00 0.00 0.00 0.02 0.02
7.0: 0.07 0.01 0.00 0.00 0.00 0.03 0.03
7.2: 0.09 0.01 0.00 0.00 0.00 0.05 0.04
7.4: 0.04 0.00 0.00 0.00 0.00 0.02 0.02
7.6: 0.05 0.00 0.00 0.00 0.00 0.02 0.03
7.8: 0.07 0.01 0.00 0.00 0.00 0.04 0.04
8.0: 0.09 0.01 0.00 0.00 0.00 0.04 0.04
8.2: 0.13 0.02 0.00 0.00 0.00 0.07 0.06
8.4: 0.16 0.02 0.00 0.00 0.00 0.08 0.08
8.6: 0.17 0.02 0.00 0.00 0.00 0.08 0.09
8.8: 0.09 0.01 0.00 0.00 0.00 0.04 0.05
9.0: 0.13 0.02 0.00 0.00 0.00 0.07 0.06
9.2: 0.12 0.01 0.00 0.00 0.00 0.06 0.06
9.4: 0.20 0.03 0.00 0.00 0.00 0.11 0.09
9.6: 0.20 0.03 0.00 0.00 0.00 0.10 0.10
9.8: 0.19 0.02 0.00 0.00 0.00 0.09 0.10
10.0: 0.14 0.02 0.00 0.00 0.00 0.07 0.07
10.2: 0.20 0.02 0.00 0.00 0.00 0.12 0.08
10.4: 0.23 0.03 0.00 0.00 0.00 0.10 0.13
10.6: 0.23 0.03 0.00 0.00 0.00 0.12 0.12
10.8: 0.15 0.02 0.00 0.00 0.00 0.08 0.08
11.0: 0.19 0.02 0.00 0.00 0.00 0.10 0.09
11.2: 0.16 0.02 0.00 0.00 0.00 0.08 0.08
11.4: 0.21 0.03 0.00 0.00 0.00 0.11 0.10
11.6: 0.27 0.03 0.00 0.00 0.00 0.14 0.13
11.8: 0.23 0.03 0.00 0.00 0.00 0.12 0.12
12.0: 0.22 0.03 0.00 0.00 0.00 0.11 0.11
12.2: 0.25 0.03 0.00 0.00 0.00 0.12 0.13
12.4: 0.27 0.03 0.00 0.00 0.00 0.13 0.13

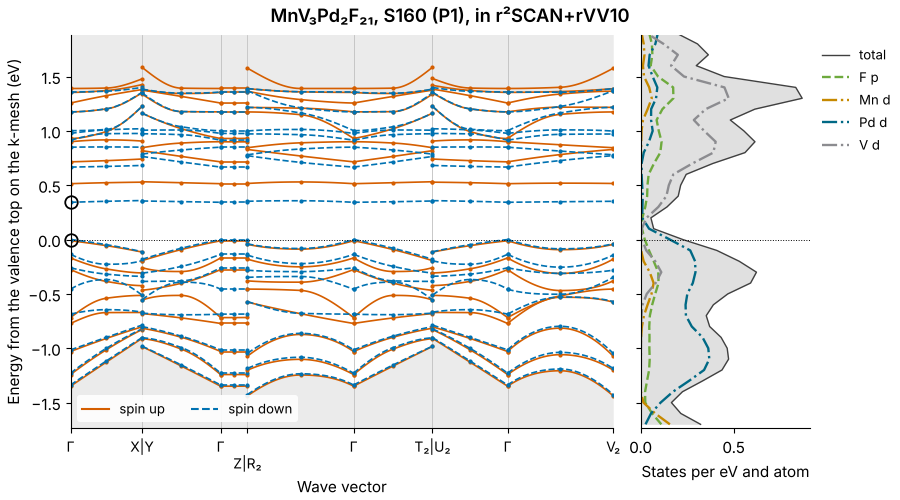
Bands and density of states of S160, in its cell of 27 atoms. The gap is 0.34 eV and direct. The valence top lies at Γ with most weight on Pd d, and the conduction bottom at Γ with most on V d. Dots are calculated levels and lines join them in order of energy; only 16 bands round the valence top were kept for each spin, and any others lie in the grey areas. Rings mark the band edges.

S165, an ordered state, has 27 atoms in the cell that was calculated.
Its relaxation, from the learned potential's structure, with the volume in Å³/atom, the pressure in GPa, the largest force in eV/Å and the energy in meV/atom above the last step's:
13.643 +1.07 0.445 +2.87
13.372 +1.52 0.477 +2.50
13.265 +0.82 0.261 +0.77
13.314 -0.33 0.136 +0.63
13.304 -0.31 0.116 +0.44
13.328 +0.18 0.085 +0.07
13.339 +0.07 0.038 0.00
Relaxed:
P1; a 4.873, b 5.267, c 14.186, α 97.4, β 94.0, γ 90.4
Mn 0.770 0.598 0.527
V 0.254 0.097 0.519
V 0.576 0.391 0.755
V 0.446 0.419 0.217
Pd 0.402 0.944 0.004
Pd 0.909 0.449 0.006
F 0.062 0.113 0.959
F 0.748 0.784 0.048
F 0.176 0.218 0.161
F 0.760 0.573 0.216
F 0.466 0.199 0.834
F 0.737 0.616 0.840
F 0.854 0.607 0.412
F 0.117 0.086 0.405
F 0.683 0.590 0.654
F 0.416 0.147 0.649
F 0.278 0.564 0.744
F 0.618 0.143 0.239
F 0.578 0.257 0.490
F 0.966 0.936 0.568
F 0.874 0.223 0.733
F 0.298 0.655 0.153
F 0.334 0.518 0.325
F 0.106 0.416 0.557
F 0.427 0.784 0.505
F 0.225 0.611 0.953
F 0.587 0.281 0.058
Mn has 6 F at 1.72–2.01 Å; V has 5 or 6 F at 1.68–1.98 Å, not counting any longer bonds; Pd has 4 F at 1.97–2.03 Å.
By those neighbours, no two Mn share an anion; the V polyhedra share corners with one another and form isolated groups; the Pd polyhedra share corners with one another and form sheets. All the bonds between cations and anions together form isolated groups and sheets.

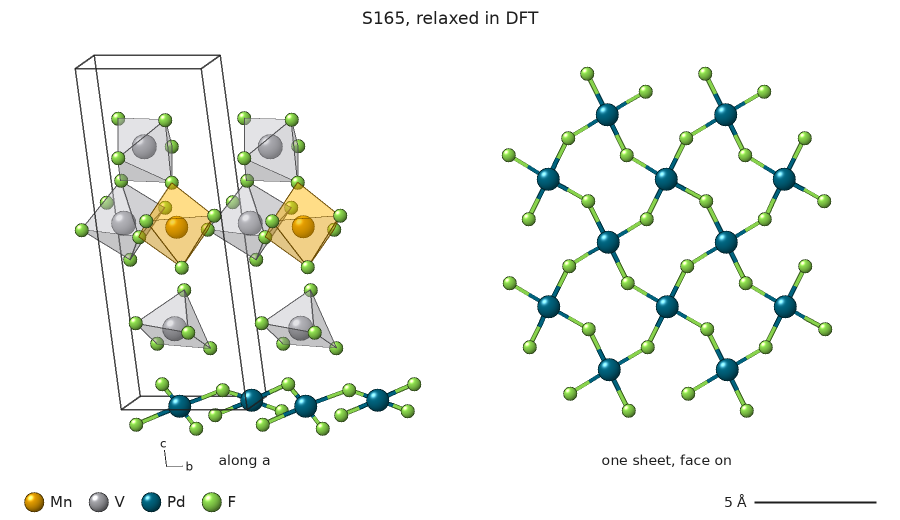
S165, relaxed in DFT, seen along a (left) and as one sheet, face on (right), with its conventional cell outlined. Polyhedra are drawn round Mn and V.

Volume 13.34 Å³/atom. Energy +6.9 meV/atom above DFT's lowest, where the learned potential had +8.2 above its own lowest of these.
On the final k-mesh, 5×5×2, the largest force is 0.039 eV/Å.
The gap is 0.38 eV, and direct to within 0.005 eV.
The valence top lies at Γ in the down spin, and is 81% Pd d, 11% F p and 5% V d. Its inverse masses along x, y and z are 0.23, 0.17 and 0.00 per electron mass.
The conduction bottom lies at Γ in the down spin, and is 74% V d, 18% F p and 6% Pd d. Its inverse masses along x, y and z are 0.02, 0.04 and 0.01 per electron mass.
The net moment's size is 3.00 μB for the 27 atoms, with V -0.86 to 0.00 and Mn 3.60 in the atoms' spheres.
The relaxation and the bands in r²SCAN+rVV10 took 6204 s on 60 CPU cores (AMD EPYC).
The bands nearest the valence top, in eV from it, for the up spin:
Γ: -1.33 -1.22 -1.02 -0.78 -0.70 -0.26 -0.15 -0.01 0.47 0.70 0.91 0.92 1.17 1.25 1.31 1.44
X: -0.90 -0.82 -0.78 -0.66 -0.51 -0.38 -0.31 -0.12 0.48 0.72 0.89 1.21 1.28 1.42 1.44 1.50
Y: -0.97 -0.90 -0.79 -0.67 -0.55 -0.43 -0.26 -0.20 0.49 0.78 0.85 1.15 1.26 1.37 1.44 1.61
Z: -1.33 -1.22 -1.02 -0.78 -0.70 -0.27 -0.15 -0.01 0.47 0.70 0.91 0.92 1.17 1.25 1.31 1.44
R_2: -1.43 -1.17 -1.06 -0.57 -0.46 -0.35 -0.16 -0.04 0.47 0.79 0.85 1.18 1.21 1.28 1.45 1.59
T_2: -0.97 -0.90 -0.79 -0.67 -0.55 -0.43 -0.26 -0.20 0.49 0.78 0.85 1.16 1.26 1.37 1.44 1.61
U_2: -0.90 -0.82 -0.78 -0.66 -0.51 -0.38 -0.31 -0.12 0.48 0.72 0.89 1.21 1.28 1.42 1.44 1.50
V_2: -1.43 -1.17 -1.06 -0.57 -0.46 -0.35 -0.16 -0.04 0.47 0.79 0.85 1.18 1.21 1.28 1.45 1.59
0.5 of the way from Γ to X: -1.11 -0.99 -0.90 -0.66 -0.54 -0.37 -0.25 -0.06 0.48 0.71 0.90 1.00 1.19 1.27 1.37 1.44
0.5 of the way from Y to Γ: -1.15 -0.98 -0.90 -0.70 -0.52 -0.39 -0.27 -0.09 0.48 0.74 0.88 1.03 1.17 1.26 1.34 1.44
0.5 of the way from Γ to Z: -1.33 -1.22 -1.02 -0.78 -0.70 -0.26 -0.15 -0.01 0.47 0.70 0.91 0.92 1.17 1.25 1.31 1.44
0.5 of the way from R_2 to Γ: -1.23 -1.08 -0.86 -0.67 -0.47 -0.36 -0.24 -0.09 0.49 0.75 0.88 1.15 1.20 1.26 1.34 1.44
0.5 of the way from Γ to T_2: -1.15 -0.98 -0.90 -0.70 -0.52 -0.39 -0.27 -0.09 0.48 0.74 0.88 1.03 1.17 1.26 1.34 1.44
0.5 of the way from U_2 to Γ: -1.11 -0.99 -0.90 -0.66 -0.54 -0.37 -0.25 -0.06 0.48 0.71 0.90 1.00 1.19 1.26 1.37 1.44
0.5 of the way from Γ to V_2: -1.19 -1.05 -0.79 -0.53 -0.51 -0.47 -0.28 -0.10 0.47 0.76 0.86 1.15 1.22 1.27 1.36 1.44
The bands nearest the valence top, in eV from it, for the down spin:
Γ: -1.33 -1.22 -1.01 -0.69 -0.48 -0.26 -0.14 0.00 0.39 0.67 0.86 0.92 0.98 0.99 1.17 1.27
X: -0.90 -0.82 -0.77 -0.66 -0.51 -0.34 -0.21 -0.12 0.40 0.69 0.86 0.98 1.00 1.21 1.28 1.43
Y: -0.97 -0.89 -0.78 -0.67 -0.55 -0.39 -0.32 -0.19 0.40 0.74 0.83 0.98 0.99 1.15 1.27 1.44
Z: -1.33 -1.22 -1.01 -0.69 -0.48 -0.26 -0.13 0.00 0.38 0.67 0.86 0.92 0.98 0.99 1.17 1.27
R_2: -1.43 -1.17 -1.05 -0.57 -0.33 -0.30 -0.15 -0.04 0.39 0.75 0.82 0.98 0.99 1.19 1.29 1.44
T_2: -0.97 -0.89 -0.78 -0.67 -0.55 -0.39 -0.32 -0.19 0.40 0.74 0.83 0.98 0.99 1.16 1.27 1.44
U_2: -0.90 -0.82 -0.77 -0.66 -0.51 -0.34 -0.21 -0.12 0.40 0.69 0.86 0.98 1.00 1.21 1.28 1.43
V_2: -1.43 -1.17 -1.05 -0.57 -0.33 -0.30 -0.15 -0.04 0.39 0.75 0.82 0.98 0.99 1.19 1.29 1.44
0.5 of the way from Γ to X: -1.11 -0.99 -0.90 -0.64 -0.36 -0.34 -0.23 -0.05 0.39 0.68 0.86 0.98 0.99 1.01 1.19 1.28
0.5 of the way from Y to Γ: -1.14 -0.98 -0.89 -0.69 -0.40 -0.39 -0.25 -0.08 0.39 0.71 0.84 0.96 1.00 1.04 1.17 1.27
0.5 of the way from Γ to Z: -1.33 -1.22 -1.01 -0.69 -0.48 -0.26 -0.13 0.00 0.38 0.67 0.86 0.92 0.98 0.99 1.17 1.27
0.5 of the way from R_2 to Γ: -1.23 -1.07 -0.85 -0.67 -0.34 -0.31 -0.22 -0.09 0.40 0.71 0.85 0.98 1.00 1.16 1.21 1.28
0.5 of the way from Γ to T_2: -1.14 -0.98 -0.89 -0.69 -0.40 -0.39 -0.25 -0.08 0.39 0.71 0.84 0.96 1.00 1.04 1.17 1.27
0.5 of the way from U_2 to Γ: -1.11 -0.99 -0.90 -0.64 -0.36 -0.34 -0.23 -0.05 0.39 0.68 0.86 0.98 0.99 1.01 1.19 1.28
0.5 of the way from Γ to V_2: -1.18 -1.04 -0.78 -0.53 -0.50 -0.33 -0.26 -0.09 0.39 0.72 0.84 0.96 1.00 1.16 1.22 1.28
The density of states per eV and atom, smeared by 0.1 eV, against the energy in eV from the valence top. An orbital's share counts only what lies in the atoms' spheres. Energies with no states are left out. Columns: total, F p, V d, Mn d, Pd d, up, down.
-7.8: 0.01 0.01 0.00 0.00 0.00 0.01 0.00
-7.6: 0.17 0.11 0.03 0.00 0.00 0.11 0.06
-7.4: 0.59 0.37 0.09 0.01 0.01 0.32 0.27
-7.2: 0.53 0.33 0.04 0.02 0.05 0.28 0.25
-7.0: 0.51 0.32 0.04 0.01 0.04 0.25 0.26
-6.8: 0.89 0.56 0.10 0.01 0.03 0.44 0.45
-6.6: 1.02 0.64 0.13 0.02 0.02 0.52 0.51
-6.4: 1.05 0.67 0.12 0.02 0.02 0.54 0.51
-6.2: 1.09 0.71 0.09 0.02 0.03 0.55 0.55
-6.0: 1.36 0.89 0.11 0.02 0.03 0.69 0.67
-5.8: 1.30 0.89 0.08 0.02 0.02 0.65 0.65
-5.6: 0.93 0.65 0.04 0.02 0.02 0.45 0.48
-5.4: 0.82 0.59 0.02 0.01 0.03 0.42 0.40
-5.2: 0.72 0.52 0.01 0.01 0.02 0.36 0.36
-5.0: 0.91 0.66 0.02 0.02 0.02 0.48 0.43
-4.8: 1.06 0.78 0.01 0.02 0.03 0.54 0.52
-4.6: 1.06 0.81 0.01 0.02 0.03 0.52 0.54
-4.4: 1.10 0.86 0.01 0.01 0.02 0.55 0.55
-4.2: 1.22 0.97 0.01 0.01 0.02 0.62 0.60
-4.0: 1.50 1.21 0.01 0.01 0.02 0.74 0.76
-3.8: 1.64 1.34 0.01 0.01 0.02 0.78 0.85
-3.6: 1.64 1.36 0.01 0.01 0.02 0.86 0.78
-3.4: 1.22 1.02 0.01 0.01 0.01 0.67 0.55
-3.2: 0.35 0.29 0.00 0.00 0.00 0.13 0.22
-3.0: 0.31 0.26 0.00 0.00 0.00 0.04 0.27
-2.8: 0.29 0.25 0.00 0.00 0.00 0.14 0.15
-2.6: 0.03 0.03 0.00 0.00 0.00 0.01 0.01
-2.2: 0.02 0.00 0.00 0.02 0.00 0.02 0.00
-2.0: 0.13 0.02 0.00 0.09 0.00 0.13 0.00
-1.8: 0.25 0.08 0.00 0.13 0.01 0.24 0.01
-1.6: 0.23 0.07 0.00 0.09 0.05 0.19 0.03
-1.4: 0.21 0.02 0.00 0.00 0.16 0.11 0.10
-1.2: 0.43 0.04 0.00 0.00 0.33 0.22 0.21
-1.0: 0.47 0.05 0.00 0.00 0.37 0.24 0.24
-0.8: 0.38 0.05 0.00 0.01 0.28 0.20 0.19
-0.6: 0.39 0.06 0.01 0.04 0.24 0.22 0.17
-0.4: 0.59 0.10 0.09 0.07 0.27 0.30 0.29
-0.2: 0.54 0.07 0.07 0.01 0.31 0.24 0.31
0.0: 0.22 0.02 0.01 0.00 0.16 0.11 0.12
0.2: 0.03 0.01 0.02 0.00 0.01 0.01 0.03
0.4: 0.26 0.04 0.18 0.00 0.01 0.11 0.15
0.6: 0.23 0.04 0.16 0.00 0.00 0.12 0.10
0.8: 0.55 0.10 0.38 0.00 0.01 0.25 0.30
1.0: 0.57 0.10 0.35 0.00 0.06 0.16 0.41
1.2: 0.69 0.13 0.41 0.03 0.05 0.36 0.33
1.4: 0.69 0.14 0.35 0.05 0.09 0.40 0.29
1.6: 0.35 0.06 0.19 0.01 0.04 0.27 0.08
1.8: 0.29 0.06 0.11 0.02 0.07 0.23 0.06
2.0: 0.11 0.03 0.00 0.00 0.06 0.05 0.05
2.2: 0.02 0.01 0.00 0.00 0.01 0.01 0.01
2.4: 0.06 0.02 0.00 0.00 0.04 0.03 0.03
2.6: 0.17 0.03 0.07 0.03 0.03 0.05 0.12
2.8: 0.42 0.06 0.23 0.08 0.01 0.20 0.23
3.0: 0.79 0.12 0.34 0.23 0.01 0.31 0.47
3.2: 0.25 0.04 0.08 0.12 0.00 0.04 0.22
3.4: 0.11 0.02 0.04 0.04 0.00 0.00 0.11
3.6: 0.16 0.02 0.08 0.04 0.00 0.05 0.11
3.8: 0.26 0.05 0.16 0.02 0.00 0.13 0.13
4.0: 0.23 0.05 0.15 0.02 0.00 0.10 0.13
4.2: 0.33 0.07 0.18 0.05 0.00 0.18 0.15
4.4: 0.46 0.10 0.28 0.04 0.00 0.26 0.20
4.6: 0.13 0.02 0.04 0.05 0.00 0.02 0.11
4.8: 0.04 0.01 0.01 0.02 0.00 0.00 0.04
5.0: 0.04 0.01 0.01 0.02 0.00 0.00 0.04
5.2: 0.01 0.00 0.00 0.00 0.00 0.00 0.01
5.4: 0.01 0.00 0.00 0.00 0.00 0.01 0.01
5.6: 0.01 0.00 0.00 0.00 0.00 0.00 0.00
5.8: 0.05 0.00 0.00 0.00 0.00 0.02 0.02
6.0: 0.02 0.00 0.00 0.00 0.00 0.01 0.01
6.2: 0.05 0.00 0.00 0.00 0.00 0.02 0.02
6.6: 0.01 0.00 0.00 0.00 0.00 0.01 0.01
6.8: 0.04 0.00 0.00 0.00 0.00 0.02 0.02
7.0: 0.07 0.01 0.00 0.00 0.00 0.04 0.04
7.2: 0.08 0.01 0.00 0.00 0.00 0.04 0.04
7.4: 0.03 0.00 0.00 0.00 0.00 0.02 0.01
7.6: 0.05 0.00 0.00 0.00 0.00 0.02 0.03
7.8: 0.09 0.01 0.00 0.00 0.00 0.04 0.04
8.0: 0.08 0.01 0.00 0.00 0.00 0.04 0.04
8.2: 0.12 0.02 0.00 0.00 0.00 0.06 0.06
8.4: 0.15 0.02 0.00 0.00 0.00 0.08 0.07
8.6: 0.17 0.02 0.00 0.00 0.00 0.08 0.08
8.8: 0.12 0.01 0.00 0.00 0.00 0.05 0.06
9.0: 0.10 0.01 0.00 0.00 0.00 0.05 0.05
9.2: 0.12 0.02 0.00 0.00 0.00 0.07 0.06
9.4: 0.20 0.03 0.00 0.00 0.00 0.11 0.10
9.6: 0.21 0.03 0.00 0.00 0.00 0.10 0.11
9.8: 0.19 0.02 0.00 0.00 0.00 0.10 0.09
10.0: 0.16 0.02 0.00 0.00 0.00 0.08 0.08
10.2: 0.19 0.02 0.00 0.00 0.00 0.10 0.09
10.4: 0.22 0.03 0.00 0.00 0.00 0.11 0.11
10.6: 0.23 0.03 0.00 0.00 0.00 0.11 0.12
10.8: 0.19 0.02 0.00 0.00 0.00 0.09 0.09
11.0: 0.22 0.03 0.00 0.00 0.00 0.12 0.10
11.2: 0.17 0.02 0.00 0.00 0.00 0.08 0.09
11.4: 0.20 0.02 0.00 0.00 0.00 0.11 0.09
11.6: 0.25 0.03 0.00 0.00 0.00 0.14 0.11
11.8: 0.28 0.03 0.00 0.00 0.00 0.14 0.14
12.0: 0.30 0.04 0.00 0.00 0.00 0.14 0.16
12.2: 0.18 0.02 0.00 0.00 0.00 0.08 0.10
12.4: 0.24 0.03 0.00 0.00 0.00 0.13 0.11
12.6: 0.24 0.03 0.00 0.00 0.00 0.12 0.12

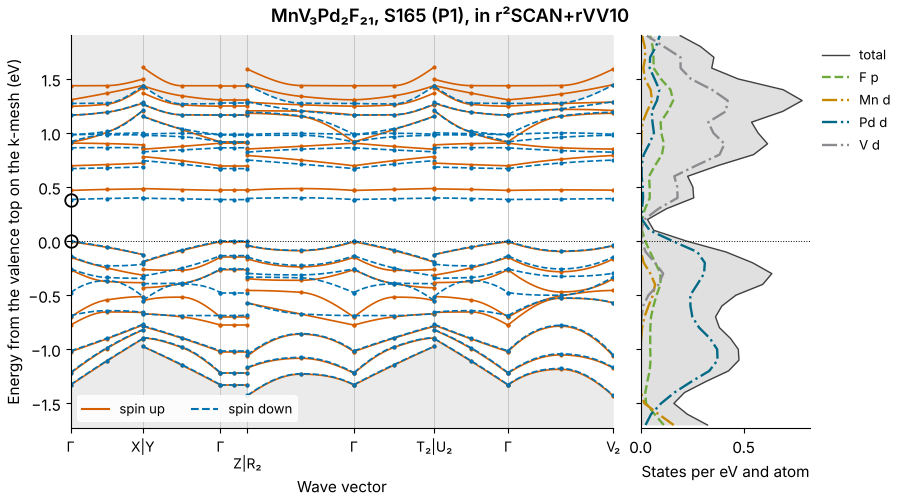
Bands and density of states of S165, in its cell of 27 atoms. The gap is 0.38 eV and direct. The valence top lies at Γ with most weight on Pd d, and the conduction bottom at Γ with most on V d. Dots are calculated levels and lines join them in order of energy; only 16 bands round the valence top were kept for each spin, and any others lie in the grey areas. Rings mark the band edges.

S168, an ordered state, has 54 atoms in the cell that was calculated.
Relaxed:
P-1; a 7.083, b 7.122, c 15.910, α 83.5, β 80.1, γ 89.3
Mn 1b 0.000 0.000 0.500
Mn 1c 0.000 0.500 0.000
V 2i 0.207 0.044 0.271
V 2i 0.853 0.416 0.229
V 1e 0.500 0.500 0.000
V 1h 0.500 0.500 0.500
Pd 1a 0.000 0.000 0.000
Pd 1g 0.000 0.500 0.500
Pd 1f 0.500 0.000 0.500
Pd 1d 0.500 0.000 0.000
F 2i 0.347 0.465 0.791
F 2i 0.253 0.716 0.678
F 2i 0.997 0.540 0.127
F 2i 0.944 0.585 0.282
F 2i 0.731 0.041 0.049
F 2i 0.773 0.068 0.462
F 2i 0.987 0.769 0.455
F 2i 0.917 0.744 0.981
F 2i 0.257 0.577 0.972
F 2i 0.238 0.552 0.542
F 2i 0.567 0.552 0.595
F 2i 0.611 0.614 0.902
F 2i 0.031 0.031 0.707
F 2i 0.421 0.167 0.259
F 2i 0.453 0.243 0.549
F 2i 0.492 0.269 0.950
F 2i 0.101 0.292 0.244
F 2i 0.164 0.770 0.831
F 2i 0.768 0.991 0.837
F 2i 0.838 0.890 0.614
F 2i 0.702 0.169 0.695
Mn has 6 F at 1.84–2.07 Å; V has 6 F at 1.70–2.00 Å; Pd has 4 F at 1.96–2.00 Å.
By those neighbours, no two Mn share an anion; the V polyhedra share corners with one another and form isolated groups; the Pd polyhedra share corners with one another and form isolated groups and chains. All the bonds between cations and anions together form a three-dimensional network.
Volume 14.55 Å³/atom. Energy +16.0 meV/atom above DFT's lowest, where the learned potential had +8.2 above its own lowest of these.
On the final k-mesh, 4×4×2, the largest force is 0.073 eV/Å.
The gap is 0.62 eV, and direct to within 0.005 eV.
The valence top lies at k = (0.000, 0.000, 0.000) in the calculated cell's axes in the up spin, and is 38% V d, 38% Pd d, 18% F p and 5% Mn d. Its inverse masses along x, y and z are 0.28, 0.23 and 0.05 per electron mass.
The conduction bottom lies at k = (0.000, 0.000, 0.500) in the calculated cell's axes in the up spin, and is 34% Pd d, 30% Mn d, 20% F p and 14% V d. Its inverse masses along x, y and z are 0.24, 0.15 and 0.01 per electron mass.
The net moment's size is 10.00 μB for the 54 atoms, with V 0.02 to 0.93 and Mn 3.65 in the atoms' spheres.
The relaxation and the bands in r²SCAN+rVV10 took 23407 s on 60 CPU cores (Intel(R) Xeon(R) Processor), not counting earlier runs of it.

S169, an ordered state, has 27 atoms in the cell that was calculated.
Its relaxation, from the learned potential's structure, with the volume in Å³/atom, the pressure in GPa, the largest force in eV/Å and the energy in meV/atom above the last step's:
13.657 +1.06 0.443 +2.92
13.385 +1.49 0.474 +2.53
13.281 +0.42 0.206 +0.62
13.298 -0.32 0.139 +0.75
13.349 -0.14 0.103 +0.48
13.385 -0.29 0.130 +0.56
13.346 +0.02 0.051 +0.08
13.305 +0.06 0.046 +0.13
13.323 -0.01 0.034 0.00
Relaxed:
P1; a 4.860, b 5.267, c 14.265, α 92.4, β 99.5, γ 90.1
Mn 0.123 0.909 0.526
V 0.604 0.406 0.517
V 0.965 0.161 0.752
V 0.450 0.853 0.210
Pd 0.839 0.717 0.000
Pd 0.345 0.222 0.000
F 0.029 0.403 0.044
F 0.652 0.032 0.953
F 0.284 0.139 0.226
F 0.551 0.582 0.149
F 0.866 0.384 0.831
F 0.191 0.914 0.411
F 0.315 0.233 0.559
F 0.059 0.918 0.653
F 0.921 0.580 0.497
F 0.263 0.327 0.739
F 0.796 0.364 0.645
F 0.431 0.430 0.405
F 0.655 0.990 0.733
F 0.647 0.821 0.318
F 0.765 0.096 0.491
F 0.133 0.970 0.839
F 0.680 0.023 0.152
F 0.470 0.706 0.566
F 0.142 0.695 0.217
F 0.197 0.909 0.053
F 0.484 0.531 0.948
Mn has 6 F at 1.72–2.01 Å; V has 5 or 6 F at 1.68–1.98 Å, not counting any longer bonds; Pd has 4 F at 1.97–2.03 Å.
By those neighbours, no two Mn share an anion; the V polyhedra share corners with one another and form isolated groups; the Pd polyhedra share corners with one another and form sheets. All the bonds between cations and anions together form isolated groups and sheets.

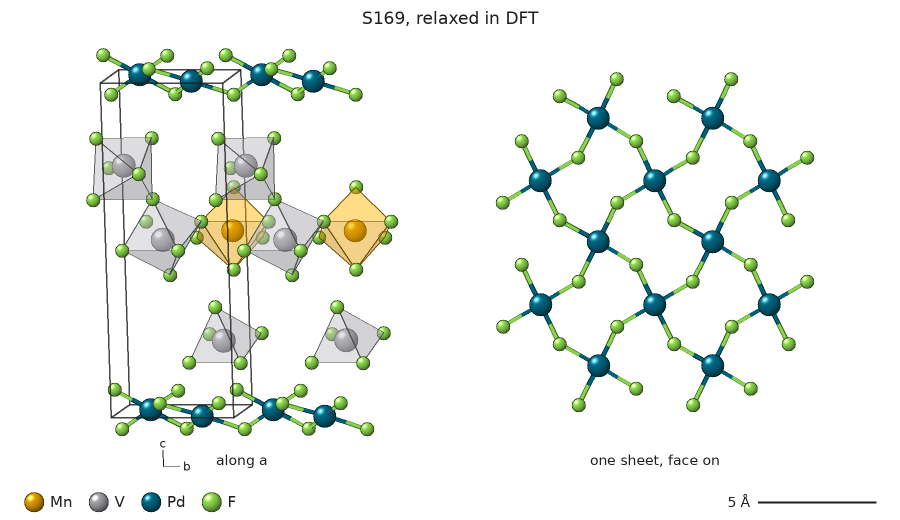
S169, relaxed in DFT, seen along a (left) and as one sheet, face on (right), with its conventional cell outlined. Polyhedra are drawn round Mn and V.

Volume 13.32 Å³/atom. Energy +6.8 meV/atom above DFT's lowest, where the learned potential had +8.3 above its own lowest of these.
On the final k-mesh, 5×5×2, the largest force is 0.033 eV/Å.
The gap is 0.39 eV, and direct.
The valence top lies at Γ in the down spin, and is 76% Pd d, 11% V d, 10% F p and 3% Pd s. Its inverse masses along x, y and z are 0.22, 0.19 and 0.01 per electron mass.
The conduction bottom lies at Γ in the down spin, and is 68% V d, 19% F p and 12% Pd d. Its inverse masses along x, y and z are 0.00, 0.03 and 0.00 per electron mass.
The net moment's size is 3.00 μB for the 27 atoms, with F 0.00 to 0.05, V -0.86 to 0.00, Mn 3.60 and Pd 0.00 to 0.07 in the atoms' spheres.
The relaxation and the bands in r²SCAN+rVV10 took 6026 s on 60 CPU cores (Intel(R) Xeon(R) Processor).
The bands nearest the valence top, in eV from it, for the up spin:
Γ: -1.34 -1.24 -1.03 -0.69 -0.66 -0.29 -0.16 -0.03 0.66 0.82 0.91 1.04 1.23 1.39 1.40 1.45
X: -0.92 -0.84 -0.73 -0.61 -0.59 -0.35 -0.21 -0.18 0.68 0.86 1.01 1.29 1.39 1.45 1.49 1.54
Y: -0.97 -0.91 -0.78 -0.68 -0.59 -0.46 -0.20 -0.14 0.68 0.93 0.97 1.22 1.39 1.44 1.49 1.57
Z: -1.34 -1.24 -1.03 -0.69 -0.66 -0.29 -0.16 -0.03 0.66 0.82 0.91 1.04 1.23 1.39 1.40 1.45
R_2: -1.46 -1.19 -1.07 -0.55 -0.38 -0.36 -0.18 -0.07 0.66 0.93 0.97 1.26 1.30 1.40 1.45 1.60
T_2: -0.97 -0.91 -0.78 -0.68 -0.59 -0.45 -0.20 -0.14 0.68 0.93 0.97 1.22 1.39 1.44 1.49 1.57
U_2: -0.92 -0.84 -0.73 -0.61 -0.59 -0.35 -0.21 -0.18 0.68 0.86 1.01 1.29 1.39 1.45 1.49 1.55
V_2: -1.46 -1.19 -1.07 -0.55 -0.38 -0.36 -0.18 -0.08 0.66 0.93 0.97 1.26 1.30 1.40 1.45 1.60
0.5 of the way from Γ to X: -1.11 -1.05 -0.87 -0.63 -0.44 -0.41 -0.25 -0.09 0.67 0.84 0.99 1.03 1.26 1.40 1.45 1.48
0.5 of the way from Y to Γ: -1.15 -1.03 -0.86 -0.69 -0.45 -0.40 -0.27 -0.11 0.67 0.88 1.00 1.03 1.23 1.39 1.43 1.46
0.5 of the way from Γ to Z: -1.34 -1.24 -1.03 -0.69 -0.66 -0.29 -0.16 -0.03 0.66 0.82 0.91 1.04 1.23 1.39 1.40 1.45
0.5 of the way from R_2 to Γ: -1.26 -1.05 -0.91 -0.64 -0.41 -0.37 -0.23 -0.13 0.67 0.90 0.99 1.17 1.27 1.39 1.44 1.47
0.5 of the way from Γ to T_2: -1.15 -1.03 -0.86 -0.69 -0.45 -0.40 -0.27 -0.11 0.67 0.88 1.00 1.03 1.23 1.39 1.43 1.46
0.5 of the way from U_2 to Γ: -1.11 -1.05 -0.87 -0.63 -0.44 -0.41 -0.25 -0.09 0.67 0.84 0.99 1.03 1.26 1.40 1.45 1.48
0.5 of the way from Γ to V_2: -1.19 -1.09 -0.75 -0.59 -0.46 -0.35 -0.30 -0.13 0.67 0.89 1.00 1.16 1.27 1.39 1.44 1.46
The bands nearest the valence top, in eV from it, for the down spin:
Γ: -1.31 -1.22 -1.01 -0.64 -0.35 -0.27 -0.10 0.00 0.39 0.75 0.93 0.94 1.06 1.09 1.24 1.40
X: -0.90 -0.83 -0.71 -0.60 -0.58 -0.21 -0.18 -0.11 0.41 0.77 0.92 1.09 1.10 1.29 1.40 1.46
Y: -0.97 -0.89 -0.76 -0.67 -0.59 -0.32 -0.20 -0.18 0.39 0.83 0.89 1.07 1.09 1.22 1.39 1.44
Z: -1.31 -1.22 -1.01 -0.64 -0.35 -0.27 -0.10 0.00 0.39 0.75 0.92 0.94 1.06 1.09 1.24 1.40
R_2: -1.43 -1.17 -1.04 -0.51 -0.36 -0.18 -0.11 -0.05 0.39 0.83 0.89 1.06 1.07 1.27 1.41 1.45
T_2: -0.96 -0.89 -0.76 -0.67 -0.59 -0.32 -0.20 -0.18 0.39 0.83 0.89 1.07 1.09 1.22 1.39 1.44
U_2: -0.90 -0.83 -0.71 -0.60 -0.58 -0.21 -0.18 -0.11 0.41 0.77 0.92 1.09 1.10 1.29 1.40 1.46
V_2: -1.43 -1.17 -1.04 -0.51 -0.36 -0.18 -0.11 -0.05 0.39 0.83 0.89 1.06 1.07 1.27 1.41 1.45
0.5 of the way from Γ to X: -1.09 -1.03 -0.86 -0.59 -0.40 -0.22 -0.17 -0.06 0.40 0.75 0.93 1.03 1.08 1.10 1.26 1.41
0.5 of the way from Y to Γ: -1.13 -1.01 -0.85 -0.64 -0.43 -0.27 -0.20 -0.08 0.39 0.79 0.91 1.06 1.07 1.09 1.23 1.39
0.5 of the way from Γ to Z: -1.31 -1.22 -1.01 -0.64 -0.35 -0.27 -0.10 0.00 0.39 0.75 0.92 0.94 1.06 1.09 1.24 1.40
0.5 of the way from R_2 to Γ: -1.24 -1.02 -0.89 -0.63 -0.36 -0.19 -0.15 -0.11 0.39 0.80 0.90 1.07 1.09 1.20 1.27 1.40
0.5 of the way from Γ to T_2: -1.13 -1.01 -0.85 -0.64 -0.43 -0.27 -0.20 -0.08 0.39 0.79 0.91 1.06 1.07 1.09 1.23 1.39
0.5 of the way from U_2 to Γ: -1.09 -1.03 -0.86 -0.59 -0.40 -0.22 -0.17 -0.06 0.40 0.75 0.93 1.03 1.08 1.10 1.26 1.41
0.5 of the way from Γ to V_2: -1.17 -1.07 -0.73 -0.59 -0.44 -0.22 -0.20 -0.11 0.40 0.79 0.91 1.06 1.10 1.19 1.27 1.40
The density of states per eV and atom, smeared by 0.1 eV, against the energy in eV from the valence top. An orbital's share counts only what lies in the atoms' spheres. Energies with no states are left out. Columns: total, F p, V d, Mn d, Pd d, up, down.
-7.6: 0.05 0.04 0.01 0.00 0.00 0.03 0.03
-7.4: 0.44 0.28 0.07 0.01 0.01 0.25 0.18
-7.2: 0.61 0.38 0.05 0.02 0.05 0.34 0.27
-7.0: 0.53 0.33 0.04 0.02 0.04 0.27 0.26
-6.8: 0.70 0.44 0.07 0.01 0.03 0.34 0.37
-6.6: 0.96 0.61 0.11 0.02 0.03 0.48 0.48
-6.4: 1.09 0.69 0.14 0.02 0.02 0.55 0.54
-6.2: 1.04 0.67 0.09 0.02 0.03 0.53 0.51
-6.0: 1.29 0.84 0.11 0.02 0.03 0.66 0.64
-5.8: 1.33 0.89 0.09 0.02 0.02 0.67 0.66
-5.6: 1.09 0.75 0.06 0.02 0.02 0.52 0.57
-5.4: 0.85 0.60 0.03 0.01 0.03 0.43 0.42
-5.2: 0.75 0.54 0.02 0.01 0.02 0.37 0.38
-5.0: 0.88 0.63 0.02 0.02 0.02 0.46 0.42
-4.8: 0.98 0.71 0.02 0.02 0.03 0.51 0.47
-4.6: 1.05 0.78 0.01 0.02 0.03 0.52 0.53
-4.4: 1.09 0.84 0.01 0.02 0.02 0.53 0.56
-4.2: 1.12 0.89 0.01 0.02 0.02 0.57 0.55
-4.0: 1.39 1.11 0.01 0.01 0.02 0.70 0.69
-3.8: 1.65 1.35 0.01 0.01 0.02 0.80 0.85
-3.6: 1.69 1.40 0.01 0.01 0.02 0.84 0.84
-3.4: 1.48 1.24 0.01 0.02 0.01 0.78 0.71
-3.2: 0.52 0.44 0.00 0.01 0.00 0.31 0.21
-3.0: 0.29 0.24 0.00 0.01 0.00 0.03 0.26
-2.8: 0.35 0.30 0.00 0.00 0.00 0.13 0.23
-2.6: 0.11 0.10 0.00 0.00 0.00 0.05 0.06
-2.0: 0.07 0.01 0.00 0.05 0.00 0.06 0.00
-1.8: 0.18 0.04 0.00 0.11 0.01 0.17 0.01
-1.6: 0.35 0.11 0.00 0.16 0.05 0.32 0.03
-1.4: 0.26 0.04 0.00 0.02 0.17 0.16 0.10
-1.2: 0.44 0.04 0.00 0.00 0.35 0.23 0.22
-1.0: 0.45 0.04 0.00 0.00 0.36 0.22 0.23
-0.8: 0.31 0.04 0.00 0.00 0.23 0.15 0.15
-0.6: 0.43 0.07 0.00 0.02 0.30 0.23 0.20
-0.4: 0.48 0.08 0.03 0.06 0.26 0.29 0.20
-0.2: 0.67 0.09 0.12 0.05 0.33 0.30 0.37
0.0: 0.23 0.03 0.03 0.00 0.14 0.08 0.15
0.2: 0.03 0.00 0.01 0.00 0.01 0.00 0.03
0.4: 0.15 0.03 0.10 0.00 0.01 0.00 0.15
0.6: 0.16 0.03 0.12 0.00 0.00 0.12 0.04
0.8: 0.43 0.08 0.30 0.00 0.02 0.19 0.24
1.0: 0.66 0.12 0.42 0.00 0.06 0.28 0.38
1.2: 0.56 0.10 0.34 0.01 0.06 0.23 0.33
1.4: 0.91 0.19 0.50 0.05 0.09 0.51 0.40
1.6: 0.32 0.06 0.16 0.02 0.05 0.21 0.11
1.8: 0.39 0.07 0.18 0.02 0.08 0.33 0.06
2.0: 0.15 0.03 0.03 0.01 0.06 0.09 0.05
2.2: 0.02 0.01 0.00 0.00 0.01 0.01 0.01
2.4: 0.06 0.02 0.00 0.00 0.04 0.03 0.03
2.6: 0.08 0.02 0.02 0.01 0.03 0.02 0.06
2.8: 0.27 0.04 0.15 0.05 0.01 0.10 0.18
3.0: 0.68 0.10 0.34 0.16 0.00 0.32 0.37
3.2: 0.49 0.07 0.17 0.20 0.00 0.14 0.35
3.4: 0.15 0.02 0.05 0.07 0.00 0.00 0.15
3.6: 0.11 0.02 0.05 0.04 0.00 0.00 0.11
3.8: 0.22 0.04 0.13 0.03 0.00 0.10 0.12
4.0: 0.27 0.05 0.17 0.02 0.00 0.10 0.16
4.2: 0.25 0.05 0.15 0.04 0.00 0.14 0.11
4.4: 0.47 0.10 0.28 0.04 0.00 0.25 0.22
4.6: 0.26 0.05 0.14 0.05 0.00 0.13 0.12
4.8: 0.07 0.01 0.02 0.03 0.00 0.00 0.07
5.0: 0.04 0.01 0.01 0.02 0.00 0.00 0.04
5.2: 0.02 0.00 0.01 0.01 0.00 0.00 0.02
5.4: 0.01 0.00 0.00 0.00 0.00 0.00 0.01
5.6: 0.01 0.00 0.00 0.00 0.00 0.00 0.01
5.8: 0.03 0.00 0.00 0.00 0.00 0.02 0.01
6.0: 0.03 0.00 0.00 0.00 0.00 0.01 0.02
6.2: 0.04 0.00 0.00 0.00 0.00 0.02 0.02
6.4: 0.02 0.00 0.00 0.00 0.00 0.01 0.01
6.8: 0.03 0.00 0.00 0.00 0.00 0.02 0.02
7.0: 0.05 0.01 0.00 0.00 0.00 0.03 0.03
7.2: 0.10 0.01 0.00 0.00 0.00 0.05 0.04
7.4: 0.04 0.00 0.00 0.00 0.00 0.02 0.02
7.6: 0.05 0.00 0.00 0.00 0.00 0.03 0.02
7.8: 0.06 0.01 0.00 0.00 0.00 0.03 0.03
8.0: 0.10 0.01 0.00 0.00 0.00 0.05 0.05
8.2: 0.10 0.01 0.00 0.00 0.00 0.06 0.05
8.4: 0.15 0.02 0.00 0.00 0.00 0.08 0.07
8.6: 0.17 0.02 0.00 0.00 0.00 0.09 0.08
8.8: 0.11 0.02 0.00 0.00 0.00 0.05 0.06
9.0: 0.11 0.01 0.00 0.00 0.00 0.06 0.05
9.2: 0.14 0.02 0.00 0.00 0.00 0.07 0.07
9.4: 0.17 0.02 0.00 0.00 0.00 0.09 0.08
9.6: 0.17 0.02 0.00 0.00 0.00 0.09 0.08
9.8: 0.21 0.03 0.00 0.00 0.00 0.10 0.11
10.0: 0.17 0.02 0.00 0.00 0.00 0.08 0.09
10.2: 0.14 0.02 0.00 0.00 0.00 0.08 0.06
10.4: 0.24 0.03 0.00 0.00 0.00 0.12 0.12
10.6: 0.23 0.03 0.00 0.00 0.00 0.11 0.12
10.8: 0.18 0.02 0.00 0.00 0.00 0.08 0.09
11.0: 0.18 0.02 0.00 0.00 0.00 0.10 0.08
11.2: 0.18 0.02 0.00 0.00 0.00 0.08 0.09
11.4: 0.20 0.02 0.00 0.00 0.00 0.11 0.09
11.6: 0.25 0.03 0.00 0.00 0.00 0.13 0.12
11.8: 0.25 0.03 0.00 0.00 0.00 0.12 0.13
12.0: 0.23 0.03 0.00 0.00 0.00 0.13 0.11
12.2: 0.23 0.03 0.00 0.00 0.00 0.11 0.12
12.4: 0.28 0.03 0.00 0.00 0.00 0.14 0.14
12.6: 0.26 0.03 0.00 0.00 0.00 0.12 0.13

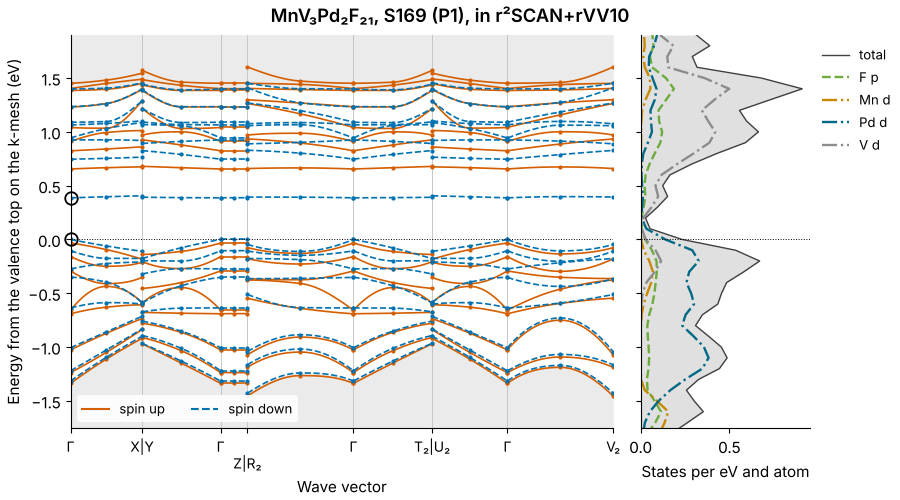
Bands and density of states of S169, in its cell of 27 atoms. The gap is 0.39 eV and direct. The valence top lies at Γ with most weight on Pd d, and the conduction bottom at Γ with most on V d. Dots are calculated levels and lines join them in order of energy; only 16 bands round the valence top were kept for each spin, and any others lie in the grey areas. Rings mark the band edges.

S220, an ordered state, has 27 atoms in the cell that was calculated.
Its relaxation, from the learned potential's structure, with the volume in Å³/atom, the pressure in GPa, the largest force in eV/Å and the energy in meV/atom above the last step's:
13.893 +1.05 0.460 +3.25
13.617 +1.43 0.493 +2.70
13.421 +0.65 0.234 +0.66
13.443 -0.34 0.198 +0.77
13.517 -0.31 0.124 +0.41
13.569 -0.42 0.177 +0.44
13.489 +0.05 0.117 +0.32
13.446 +0.13 0.083 +0.20
13.513 -0.07 0.035 0.00
Relaxed:
P1; a 4.887, b 5.247, c 14.363, α 86.7, β 82.9, γ 90.0
Mn 0.231 0.401 0.527
V 0.748 0.902 0.517
V 0.418 0.596 0.751
V 0.560 0.576 0.229
Pd 0.565 0.071 0.996
Pd 0.062 0.568 0.997
F 0.913 0.895 0.950
F 0.218 0.243 0.043
F 0.777 0.791 0.158
F 0.230 0.491 0.215
F 0.527 0.796 0.829
F 0.262 0.379 0.835
F 0.154 0.432 0.413
F 0.896 0.955 0.405
F 0.308 0.379 0.652
F 0.575 0.826 0.645
F 0.723 0.430 0.731
F 0.441 0.833 0.293
F 0.427 0.079 0.499
F 0.042 0.718 0.558
F 0.121 0.767 0.737
F 0.687 0.345 0.150
F 0.696 0.422 0.319
F 0.584 0.595 0.493
F 0.888 0.189 0.565
F 0.752 0.395 0.948
F 0.374 0.746 0.045
Mn has 6 F at 1.73–2.01 Å; V has 5 or 6 F at 1.69–1.99 Å, not counting any longer bonds; Pd has 4 F at 1.98–2.00 Å.
By those neighbours, no two Mn share an anion; the V polyhedra share corners with one another and form isolated groups; the Pd polyhedra share corners with one another and form sheets. All the bonds between cations and anions together form isolated groups and sheets.

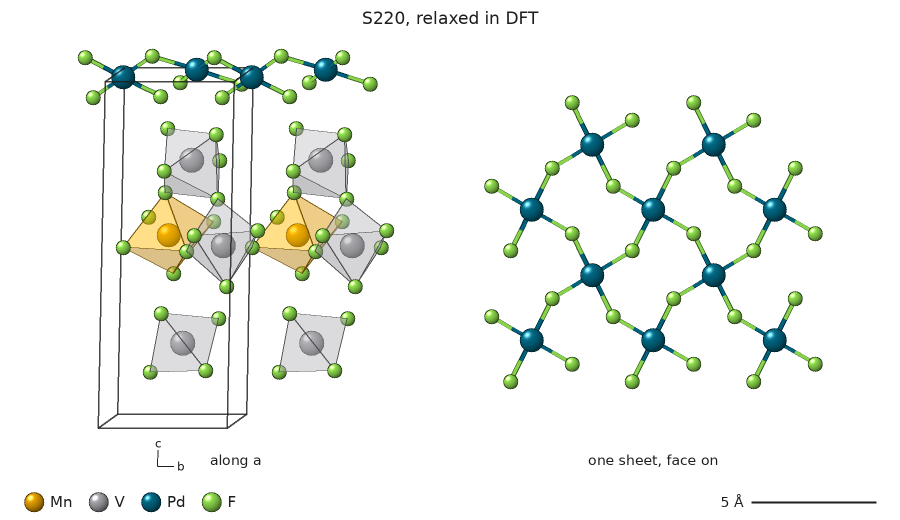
S220, relaxed in DFT, seen along a (left) and as one sheet, face on (right), with its conventional cell outlined. Polyhedra are drawn round Mn and V.

Volume 13.51 Å³/atom. Energy +9.2 meV/atom above DFT's lowest, where the learned potential had +10.0 above its own lowest of these.
On the final k-mesh, 5×5×2, the largest force is 0.038 eV/Å.
The gap is 0.32 eV, and direct to within 0.005 eV.
The valence top lies at Γ in the down spin, and is 81% Pd d, 11% F p and 5% V d. Its inverse masses along x, y and z are 0.24, 0.22 and 0.00 per electron mass.
The conduction bottom lies at Z in the down spin, and is 72% V d, 18% F p and 8% Pd d. Its inverse masses along x, y and z are 0.02, 0.03 and 0.03 per electron mass.
The net moment's size is 3.00 μB for the 27 atoms, with F 0.00 to 0.05, V -0.86 to 0.00 and Mn 3.60 in the atoms' spheres.
The relaxation and the bands in r²SCAN+rVV10 took 56.45 CPU core-hours.
The bands nearest the valence top, in eV from it, for the up spin:
Γ: -0.72 -0.24 -0.15 -0.01 0.48 0.69 0.87 0.91
X: -0.53 -0.45 -0.34 -0.16 0.50 0.72 0.88 0.90
Y: -0.58 -0.49 -0.27 -0.21 0.50 0.79 0.83 0.87
Z: -0.72 -0.24 -0.15 -0.01 0.48 0.69 0.87 0.91
R_2: -0.48 -0.41 -0.17 -0.06 0.49 0.80 0.83 0.87
T_2: -0.58 -0.49 -0.27 -0.21 0.50 0.79 0.83 0.87
U_2: -0.53 -0.45 -0.34 -0.16 0.50 0.72 0.88 0.90
V_2: -0.48 -0.41 -0.17 -0.06 0.49 0.80 0.83 0.87
0.5 of the way from Γ to X: -0.57 -0.37 -0.26 -0.08 0.49 0.71 0.89 0.90
0.5 of the way from Y to Γ: -0.54 -0.39 -0.27 -0.10 0.49 0.74 0.86 0.88
0.5 of the way from Γ to Z: -0.72 -0.24 -0.15 -0.01 0.48 0.69 0.87 0.91
0.5 of the way from R_2 to Γ: -0.48 -0.41 -0.26 -0.10 0.50 0.75 0.87 0.89
0.5 of the way from Γ to T_2: -0.54 -0.39 -0.27 -0.10 0.49 0.74 0.87 0.87
0.5 of the way from U_2 to Γ: -0.57 -0.36 -0.26 -0.08 0.49 0.71 0.89 0.90
0.5 of the way from Γ to V_2: -0.50 -0.47 -0.28 -0.13 0.49 0.76 0.85 0.89
The bands nearest the valence top, in eV from it, for the down spin:
Γ: -0.49 -0.23 -0.12 0.00 0.32 0.65 0.82 0.86
X: -0.52 -0.36 -0.24 -0.16 0.33 0.66 0.82 0.89
Y: -0.58 -0.41 -0.32 -0.21 0.33 0.72 0.79 0.86
Z: -0.49 -0.23 -0.12 0.00 0.32 0.65 0.82 0.87
R_2: -0.38 -0.30 -0.13 -0.05 0.33 0.73 0.78 0.86
T_2: -0.58 -0.41 -0.32 -0.21 0.33 0.72 0.79 0.86
U_2: -0.52 -0.36 -0.24 -0.16 0.33 0.66 0.81 0.90
V_2: -0.38 -0.30 -0.13 -0.05 0.33 0.73 0.78 0.86
0.5 of the way from Γ to X: -0.36 -0.36 -0.21 -0.07 0.33 0.65 0.82 0.88
0.5 of the way from Y to Γ: -0.40 -0.38 -0.23 -0.09 0.32 0.69 0.81 0.86
0.5 of the way from Γ to Z: -0.49 -0.23 -0.12 0.00 0.32 0.65 0.82 0.86
0.5 of the way from R_2 to Γ: -0.36 -0.34 -0.23 -0.09 0.33 0.69 0.81 0.88
0.5 of the way from Γ to T_2: -0.40 -0.38 -0.23 -0.09 0.32 0.69 0.81 0.86
0.5 of the way from U_2 to Γ: -0.36 -0.35 -0.21 -0.07 0.33 0.65 0.82 0.88
0.5 of the way from Γ to V_2: -0.44 -0.32 -0.23 -0.12 0.33 0.70 0.80 0.88
The density of states per eV and atom, smeared by 0.1 eV, against the energy in eV from the valence top. An orbital's share counts only what lies in the atoms' spheres. Energies with no states are left out. Columns: total, F p, V d, Mn d, Pd d, up, down.
-7.8: 0.01 0.01 0.00 0.00 0.00 0.01 0.00
-7.6: 0.26 0.16 0.04 0.00 0.00 0.14 0.12
-7.4: 0.48 0.31 0.07 0.01 0.00 0.29 0.19
-7.2: 0.52 0.32 0.04 0.02 0.04 0.27 0.25
-7.0: 0.58 0.36 0.05 0.01 0.05 0.27 0.31
-6.8: 1.10 0.70 0.16 0.01 0.03 0.55 0.55
-6.6: 1.13 0.71 0.13 0.02 0.03 0.57 0.56
-6.4: 1.21 0.78 0.13 0.02 0.02 0.61 0.59
-6.2: 1.19 0.77 0.11 0.02 0.02 0.60 0.59
-6.0: 1.19 0.80 0.07 0.02 0.03 0.62 0.58
-5.8: 1.10 0.76 0.05 0.02 0.02 0.53 0.58
-5.6: 0.75 0.52 0.02 0.02 0.03 0.38 0.37
-5.4: 0.86 0.61 0.01 0.01 0.03 0.43 0.43
-5.2: 0.95 0.68 0.01 0.02 0.02 0.48 0.47
-5.0: 1.04 0.76 0.01 0.02 0.02 0.54 0.50
-4.8: 0.93 0.69 0.01 0.02 0.03 0.47 0.46
-4.6: 1.05 0.80 0.01 0.01 0.03 0.52 0.54
-4.4: 1.23 0.96 0.01 0.01 0.03 0.62 0.61
-4.2: 1.33 1.06 0.01 0.02 0.03 0.67 0.66
-4.0: 1.49 1.21 0.01 0.01 0.02 0.73 0.76
-3.8: 1.78 1.47 0.01 0.01 0.02 0.88 0.90
-3.6: 1.48 1.23 0.01 0.01 0.02 0.77 0.71
-3.4: 0.98 0.82 0.00 0.01 0.01 0.53 0.44
-3.2: 0.47 0.40 0.00 0.01 0.00 0.18 0.29
-3.0: 0.21 0.17 0.00 0.00 0.00 0.01 0.20
-2.8: 0.01 0.00 0.00 0.00 0.00 0.00 0.01
-2.2: 0.03 0.00 0.00 0.03 0.00 0.03 0.00
-2.0: 0.15 0.03 0.00 0.10 0.00 0.15 0.00
-1.8: 0.31 0.11 0.00 0.17 0.01 0.30 0.01
-1.6: 0.14 0.04 0.00 0.04 0.04 0.11 0.03
-1.4: 0.21 0.02 0.00 0.00 0.16 0.11 0.10
-1.2: 0.43 0.04 0.00 0.00 0.34 0.22 0.21
-1.0: 0.46 0.05 0.00 0.00 0.36 0.23 0.23
-0.8: 0.37 0.05 0.00 0.01 0.27 0.19 0.18
-0.6: 0.42 0.07 0.02 0.04 0.25 0.24 0.18
-0.4: 0.63 0.10 0.09 0.07 0.30 0.32 0.31
-0.2: 0.54 0.07 0.07 0.01 0.32 0.23 0.31
0.0: 0.20 0.02 0.01 0.00 0.14 0.09 0.11
0.2: 0.07 0.01 0.05 0.00 0.01 0.00 0.07
0.4: 0.21 0.04 0.15 0.00 0.01 0.10 0.12
0.6: 0.27 0.05 0.19 0.00 0.00 0.14 0.13
0.8: 0.92 0.17 0.66 0.00 0.01 0.43 0.49
1.0: 0.79 0.14 0.52 0.00 0.05 0.29 0.50
1.2: 0.18 0.04 0.04 0.04 0.05 0.12 0.06
1.4: 0.23 0.05 0.04 0.04 0.08 0.17 0.06
1.6: 0.35 0.06 0.18 0.02 0.06 0.29 0.06
1.8: 0.48 0.10 0.27 0.02 0.04 0.30 0.18
2.0: 0.23 0.06 0.06 0.00 0.09 0.12 0.11
2.2: 0.29 0.07 0.16 0.00 0.02 0.14 0.15
2.4: 0.15 0.04 0.07 0.00 0.03 0.07 0.08
2.6: 0.22 0.04 0.09 0.04 0.04 0.06 0.16
2.8: 0.42 0.05 0.20 0.11 0.02 0.20 0.22
3.0: 0.48 0.06 0.14 0.23 0.01 0.15 0.33
3.2: 0.16 0.02 0.04 0.08 0.00 0.01 0.15
3.4: 0.12 0.02 0.05 0.04 0.00 0.00 0.12
3.6: 0.18 0.03 0.10 0.04 0.00 0.07 0.11
3.8: 0.29 0.06 0.18 0.02 0.00 0.13 0.16
4.0: 0.48 0.10 0.30 0.03 0.00 0.23 0.24
4.2: 0.31 0.06 0.17 0.05 0.00 0.16 0.15
4.4: 0.20 0.04 0.11 0.03 0.00 0.14 0.06
4.6: 0.11 0.02 0.03 0.05 0.00 0.01 0.10
4.8: 0.04 0.01 0.01 0.02 0.00 0.00 0.04
5.0: 0.03 0.01 0.01 0.02 0.00 0.00 0.03
5.2: 0.01 0.00 0.00 0.00 0.00 0.00 0.01
5.4: 0.01 0.00 0.00 0.00 0.00 0.01 0.01
5.6: 0.01 0.00 0.00 0.00 0.00 0.01 0.01
5.8: 0.04 0.00 0.00 0.00 0.00 0.02 0.02
6.0: 0.03 0.00 0.00 0.00 0.00 0.01 0.01

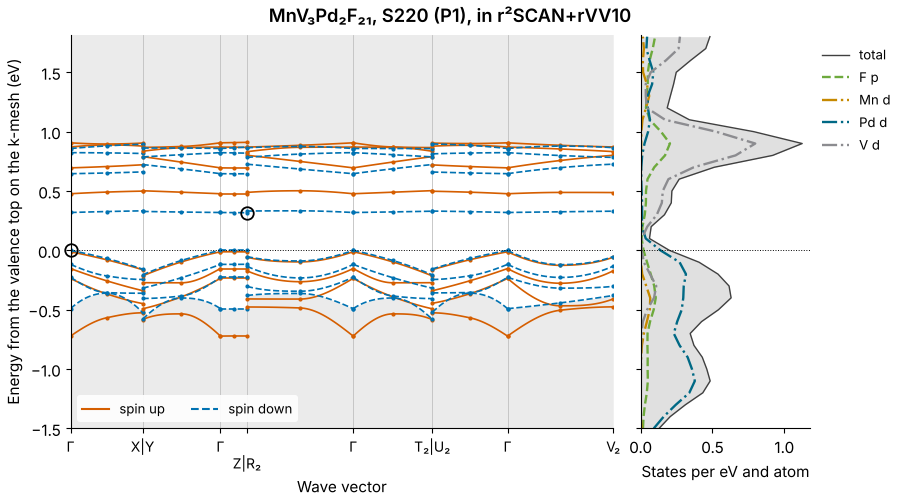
Bands and density of states of S220, in its cell of 27 atoms. The gap is 0.32 eV and direct to within 0.005 eV. The valence top lies at Γ with most weight on Pd d, and the conduction bottom at Z with most on V d. Dots are calculated levels and lines join them in order of energy; only 8 bands round the valence top were kept for each spin, and any others lie in the grey areas. Rings mark the band edges.

S237, an ordered state, has 54 atoms in the cell that was calculated.
Its relaxation, from the learned potential's structure, with the volume in Å³/atom, the pressure in GPa, the largest force in eV/Å and the energy in meV/atom above the last step's:
14.122 +0.99 0.482 +2.42
13.841 +1.39 0.496 +2.09
13.717 +0.11 0.113 +0.63
13.706 -0.47 0.210 +0.89
13.770 -0.20 0.063 +0.14
13.732 +0.07 0.064 +0.03
13.810 -0.16 0.037 +0.03
13.764 -0.12 0.032 0.00
Relaxed:
P-1; a 8.446, b 9.719, c 11.066, α 66.7, β 69.8, γ 66.0
Mn 2i 0.315 0.360 0.214
V 2i 0.849 0.462 0.372
V 2i 0.776 0.243 0.024
V 2i 0.581 0.070 0.749
Pd 1b 0.000 0.000 0.500
Pd 2i 0.351 0.854 0.617
Pd 1c 0.000 0.500 0.000
F 2i 0.006 0.171 0.986
F 2i 0.626 0.522 0.385
F 2i 0.106 0.438 0.812
F 2i 0.831 0.014 0.676
F 2i 0.843 0.351 0.539
F 2i 0.791 0.389 0.087
F 2i 0.356 0.124 0.792
F 2i 0.769 0.395 0.855
F 2i 0.165 0.049 0.552
F 2i 0.546 0.657 0.678
F 2i 0.885 0.620 0.647
F 2i 0.238 0.895 0.795
F 2i 0.138 0.376 0.607
F 2i 0.596 0.236 0.758
F 2i 0.438 0.820 0.436
F 2i 0.893 0.291 0.328
F 2i 0.378 0.051 0.097
F 2i 0.486 0.651 0.926
F 2i 0.599 0.898 0.706
F 2i 0.804 0.661 0.884
F 2i 0.713 0.121 0.985
Mn has 6 F at 1.83–2.19 Å; V has 6 F at 1.70–2.02 Å; Pd has 4 or 6 F at 1.95–2.18 Å.
By those neighbours, no two Mn share an anion; no two V share an anion; the Pd polyhedra share corners with one another and form isolated groups. All the bonds between cations and anions together form sheets.

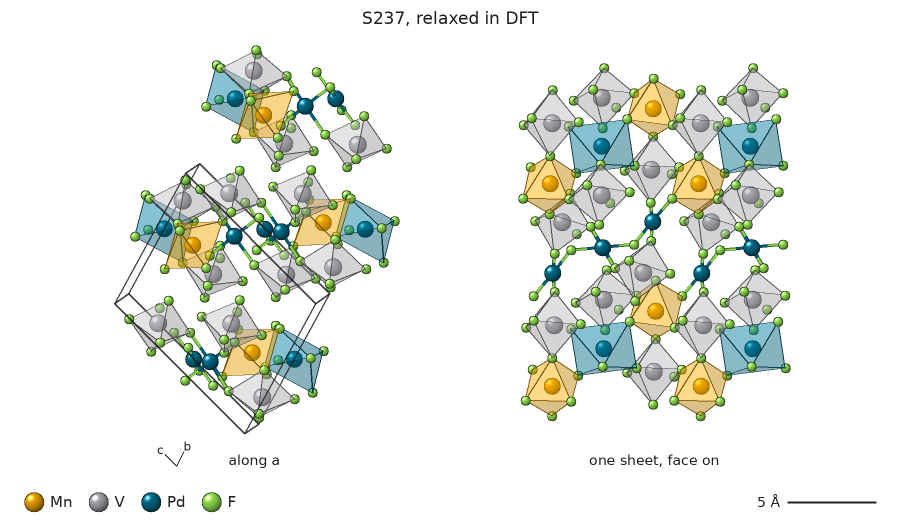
S237, relaxed in DFT, seen along a (left) and as one sheet, face on (right), with its conventional cell outlined. Polyhedra are drawn round Mn, V and Pd where four to nine neighbours enclose it.

Volume 13.76 Å³/atom. Energy +6.7 meV/atom above DFT's lowest, where the learned potential had +10.7 above its own lowest of these.
On the final k-mesh, 3×3×3, the largest force is 0.035 eV/Å.
The gap is 0.12 eV, and direct to within 0.005 eV.
The valence top lies at k = (0.000, 0.000, 0.000) in the calculated cell's axes in the up spin, and is 69% V d, 20% F p, 5% Pd d and 4% Mn d. Its inverse masses along x, y and z are 0.03, 0.07 and 0.09 per electron mass.
The conduction bottom lies at k = (0.333, 0.000, 0.000) in the calculated cell's axes in the up spin, and is 77% V d and 19% F p. Its inverse masses along x, y and z are 0.00, 0.02 and 0.09 per electron mass.
The net moment's size is 12.00 μB for the 54 atoms, with F -0.02 to 0.08, V 0.01 to 0.85, Mn 3.66 and Pd 0.00 to 1.52 in the atoms' spheres.
The relaxation and the bands in r²SCAN+rVV10 took 391.22 CPU core-hours.
The density of states per eV and atom, smeared by 0.1 eV, against the energy in eV from the valence top. An orbital's share counts only what lies in the atoms' spheres. Energies with no states are left out. Columns: total, F p, V d, Mn d, Pd d, up, down.
-8.0: 0.23 0.14 0.03 0.00 0.02 0.13 0.10
-7.8: 0.45 0.28 0.05 0.01 0.04 0.27 0.18
-7.6: 0.51 0.31 0.06 0.02 0.03 0.32 0.20
-7.4: 0.50 0.31 0.05 0.02 0.02 0.25 0.26
-7.2: 0.79 0.49 0.09 0.01 0.03 0.40 0.39
-7.0: 1.04 0.65 0.12 0.02 0.03 0.56 0.47
-6.8: 1.06 0.67 0.10 0.02 0.03 0.55 0.51
-6.6: 0.98 0.62 0.09 0.02 0.02 0.50 0.48
-6.4: 1.04 0.68 0.08 0.02 0.03 0.52 0.52
-6.2: 0.98 0.66 0.06 0.02 0.03 0.51 0.48
-6.0: 1.02 0.70 0.05 0.02 0.02 0.49 0.54
-5.8: 1.01 0.72 0.04 0.02 0.02 0.51 0.51
-5.6: 1.01 0.72 0.03 0.02 0.02 0.49 0.52
-5.4: 0.94 0.67 0.02 0.02 0.02 0.46 0.47
-5.2: 0.98 0.71 0.02 0.01 0.03 0.51 0.47
-5.0: 1.19 0.89 0.02 0.01 0.03 0.58 0.61
-4.8: 1.18 0.90 0.02 0.01 0.03 0.57 0.61
-4.6: 1.27 0.99 0.01 0.01 0.03 0.64 0.63
-4.4: 1.43 1.14 0.01 0.01 0.03 0.71 0.72
-4.2: 1.59 1.30 0.01 0.01 0.02 0.81 0.78
-4.0: 1.45 1.20 0.01 0.01 0.02 0.74 0.71
-3.8: 1.16 0.96 0.01 0.01 0.01 0.55 0.61
-3.6: 0.84 0.70 0.00 0.01 0.01 0.39 0.45
-3.4: 0.55 0.46 0.00 0.00 0.00 0.18 0.37
-3.2: 0.08 0.07 0.00 0.00 0.00 0.01 0.07
-3.0: 0.02 0.01 0.00 0.01 0.00 0.02 0.00
-2.8: 0.12 0.03 0.00 0.06 0.02 0.12 0.00
-2.6: 0.21 0.06 0.00 0.10 0.04 0.21 0.00
-2.4: 0.33 0.08 0.00 0.12 0.10 0.33 0.00
-2.2: 0.16 0.04 0.00 0.04 0.06 0.15 0.01
-2.0: 0.33 0.05 0.00 0.01 0.23 0.16 0.17
-1.8: 0.46 0.07 0.00 0.01 0.33 0.16 0.30
-1.6: 0.47 0.08 0.01 0.01 0.33 0.24 0.23
-1.4: 0.67 0.11 0.01 0.01 0.46 0.36 0.30
-1.2: 0.30 0.06 0.01 0.05 0.16 0.20 0.10
-1.0: 0.28 0.04 0.01 0.05 0.13 0.18 0.10
-0.8: 0.27 0.03 0.01 0.01 0.18 0.14 0.13
-0.6: 0.08 0.01 0.00 0.00 0.06 0.04 0.05
-0.2: 0.03 0.01 0.02 0.00 0.00 0.03 0.00
0.0: 0.24 0.04 0.16 0.00 0.01 0.22 0.02
0.2: 0.77 0.14 0.55 0.01 0.01 0.45 0.32
0.4: 0.78 0.14 0.55 0.01 0.02 0.30 0.47
0.6: 0.65 0.13 0.40 0.02 0.05 0.35 0.29
0.8: 0.38 0.08 0.07 0.04 0.16 0.19 0.19
1.0: 0.44 0.09 0.09 0.04 0.19 0.21 0.23
1.2: 0.27 0.05 0.11 0.02 0.06 0.21 0.06
1.4: 0.15 0.03 0.11 0.00 0.00 0.15 0.00
1.6: 0.07 0.01 0.05 0.00 0.00 0.01 0.06
1.8: 0.15 0.02 0.11 0.00 0.00 0.00 0.15
2.0: 0.14 0.02 0.10 0.01 0.00 0.00 0.14
2.2: 0.04 0.00 0.02 0.02 0.00 0.00 0.04
2.4: 0.24 0.02 0.03 0.18 0.00 0.00 0.24
2.6: 0.32 0.03 0.05 0.22 0.00 0.00 0.32
2.8: 0.24 0.03 0.13 0.05 0.00 0.04 0.20
3.0: 0.64 0.13 0.38 0.06 0.01 0.29 0.35
3.2: 0.36 0.08 0.23 0.02 0.01 0.21 0.15
3.4: 0.15 0.03 0.06 0.05 0.00 0.03 0.12
3.6: 0.47 0.09 0.23 0.10 0.00 0.17 0.30
3.8: 0.43 0.09 0.27 0.03 0.00 0.29 0.14
4.0: 0.10 0.02 0.07 0.00 0.00 0.09 0.01
4.2: 0.09 0.02 0.05 0.01 0.00 0.00 0.09
4.4: 0.12 0.02 0.07 0.02 0.00 0.00 0.12
4.6: 0.14 0.03 0.09 0.01 0.00 0.00 0.14
4.8: 0.01 0.00 0.01 0.00 0.00 0.00 0.01
5.2: 0.01 0.00 0.00 0.00 0.00 0.01 0.00
5.4: 0.05 0.00 0.00 0.00 0.00 0.03 0.02
5.6: 0.08 0.01 0.00 0.00 0.00 0.04 0.04
5.8: 0.05 0.01 0.00 0.00 0.00 0.02 0.03
6.0: 0.02 0.00 0.00 0.00 0.00 0.02 0.00

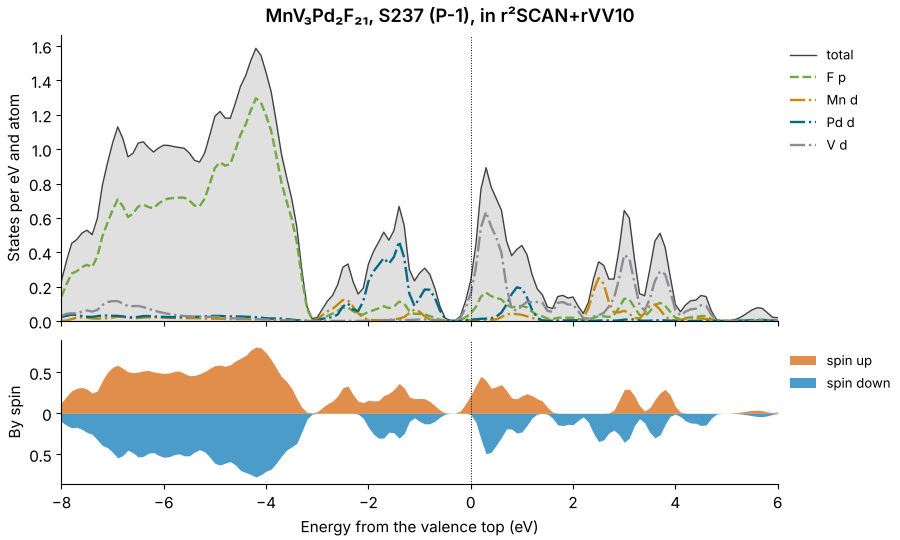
Density of states of S237, smeared by 0.1 eV. The gap on the k-mesh is 0.12 eV. The valence top has most weight on V d, and the conduction bottom on V d. No bands along a path were calculated for this cell of 54 atoms.

S252, an ordered state, has 27 atoms in the cell that was calculated.
Relaxed:
P1; a 4.889, b 5.249, c 14.347, α 86.8, β 82.2, γ 89.8
Mn 0.517 0.961 0.524
V 0.006 0.458 0.518
V 0.193 0.210 0.750
V 0.342 0.724 0.226
Pd 0.867 0.720 0.995
Pd 0.370 0.222 0.995
F 0.020 0.394 0.040
F 0.719 0.046 0.949
F 0.014 0.635 0.211
F 0.567 0.942 0.161
F 0.047 0.424 0.827
F 0.674 0.939 0.409
F 0.930 0.442 0.406
F 0.349 0.987 0.649
F 0.090 0.439 0.646
F 0.505 0.370 0.724
F 0.833 0.146 0.557
F 0.188 0.770 0.499
F 0.897 0.038 0.741
F 0.462 0.560 0.316
F 0.344 0.293 0.490
F 0.301 0.006 0.835
F 0.208 0.974 0.292
F 0.689 0.633 0.564
F 0.475 0.499 0.145
F 0.175 0.898 0.044
F 0.559 0.545 0.945
Mn has 6 F at 1.72–2.00 Å; V has 5 or 6 F at 1.69–1.98 Å, not counting any longer bonds; Pd has 4 F at 1.97–2.01 Å.
By those neighbours, no two Mn share an anion; the V polyhedra share corners with one another and form isolated groups; the Pd polyhedra share corners with one another and form sheets. All the bonds between cations and anions together form isolated groups and sheets.
Volume 13.49 Å³/atom. Energy +9.8 meV/atom above DFT's lowest, where the learned potential had +11.2 above its own lowest of these.
On the final k-mesh, 5×5×2, the largest force is 0.062 eV/Å.
The gap is 0.41 eV, and direct to within 0.005 eV.
The valence top lies at Γ in the down spin, and is 74% Pd d, 13% V d, 10% F p and 3% Pd s. Its inverse masses along x, y and z are 0.20, 0.22 and 0.01 per electron mass.
The conduction bottom lies at Z in the down spin, and is 70% V d, 20% F p and 9% Pd d. Its inverse masses along x, y and z are 0.01, 0.01 and 0.00 per electron mass.
The net moment's size is 3.00 μB for the 27 atoms, with V -0.86 to 0.00, Mn 3.60 and Pd 0.00 to 0.08 in the atoms' spheres.
The relaxation and the bands in r²SCAN+rVV10 took 52.72 CPU core-hours.

S272, an ordered state, has 27 atoms in the cell that was calculated.
Relaxed:
P1; a 4.902, b 5.234, c 14.670, α 79.9, β 84.1, γ 89.8
Mn 0.754 0.982 0.473
V 0.238 0.474 0.482
V 0.583 0.379 0.251
V 0.444 0.715 0.767
Pd 0.433 0.039 0.008
Pd 0.936 0.538 0.008
F 0.088 0.835 0.054
F 0.774 0.246 0.960
F 0.262 0.489 0.851
F 0.773 0.795 0.779
F 0.484 0.642 0.175
F 0.750 0.227 0.167
F 0.828 0.882 0.586
F 0.085 0.389 0.592
F 0.677 0.091 0.350
F 0.413 0.535 0.355
F 0.284 0.197 0.260
F 0.311 0.955 0.829
F 0.410 0.777 0.496
F 0.092 0.188 0.442
F 0.878 0.526 0.274
F 0.297 0.867 0.672
F 0.548 0.460 0.710
F 0.556 0.291 0.510
F 0.956 0.678 0.434
F 0.253 0.335 0.054
F 0.617 0.738 0.964
Mn has 6 F at 1.73–2.01 Å; V has 5 or 6 F at 1.69–1.99 Å, not counting any longer bonds; Pd has 4 F at 1.97–1.99 Å.
By those neighbours, no two Mn share an anion; the V polyhedra share corners with one another and form isolated groups; the Pd polyhedra share corners with one another and form sheets. All the bonds between cations and anions together form isolated groups and sheets.
Volume 13.65 Å³/atom. Energy +11.9 meV/atom above DFT's lowest, where the learned potential had +11.9 above its own lowest of these.
On the final k-mesh, 5×5×2, the largest force is 0.021 eV/Å.
The gap is 0.36 eV, and direct to within rounding.
The valence top lies at Γ in the down spin, and is 82% Pd d, 11% F p, 4% V d and 3% Pd s. Its inverse masses along x, y and z are 0.26, 0.23 and 0.00 per electron mass.
The conduction bottom lies at Γ in the down spin, and is 72% V d, 19% F p and 8% Pd d. Its inverse masses along x, y and z are 0.01, 0.03 and 0.03 per electron mass.
The net moment's size is 3.00 μB for the 27 atoms, with V -0.86 to 0.00 and Mn 3.60 in the atoms' spheres.
The relaxation and the bands in r²SCAN+rVV10 took 72.95 CPU core-hours.

S324, an ordered state, has 54 atoms in the cell that was calculated.
Its relaxation, from the learned potential's structure, with the volume in Å³/atom, the pressure in GPa, the largest force in eV/Å and the energy in meV/atom above the last step's:
14.055 +1.07 0.630 +2.77
13.781 +1.45 0.621 +2.83
13.901 -0.07 0.220 +0.61
13.846 -0.30 0.170 +0.75
13.894 -0.13 0.092 +0.16
13.862 -0.02 0.082 +0.27
13.894 -0.11 0.092 +0.15
13.629 +0.21 0.097 +0.62
13.855 -0.02 0.083 +0.13
13.876 0.00 0.034 0.00
Relaxed:
P-1; a 7.376, b 11.063, c 11.215, α 61.9, β 70.9, γ 90.0
Mn 2i 0.669 0.166 0.668
V 1g 0.000 0.500 0.500
V 1b 0.000 0.000 0.500
V 2i 0.668 0.165 0.172
V 2i 0.665 0.669 0.167
Pd 2i 0.172 0.166 0.661
Pd 1c 0.000 0.500 0.000
Pd 1e 0.500 0.500 0.000
F 2i 0.759 0.246 0.983
F 2i 0.910 0.421 0.688
F 2i 0.935 0.894 0.687
F 2i 0.731 0.783 0.982
F 2i 0.859 0.131 0.743
F 2i 0.782 0.552 0.910
F 2i 0.152 0.711 0.843
F 2i 0.161 0.956 0.826
F 2i 0.486 0.560 0.146
F 2i 0.470 0.786 0.192
F 2i 0.513 0.959 0.814
F 2i 0.507 0.724 0.828
F 2i 0.189 0.116 0.498
F 2i 0.190 0.887 0.468
F 2i 0.405 0.917 0.640
F 2i 0.550 0.561 0.354
F 2i 0.516 0.796 0.413
F 2i 0.823 0.376 0.513
F 2i 0.828 0.618 0.493
F 2i 0.162 0.223 0.819
F 2i 0.153 0.441 0.845
Mn has 6 F at 1.82–2.14 Å; V has 6 F at 1.73–1.98 Å; Pd has 6 F at 1.94–2.30 Å.
By those neighbours, no two Mn share an anion; no two V share an anion; the Pd polyhedra share corners with one another and form isolated groups and chains. All the bonds between cations and anions together form a three-dimensional network.

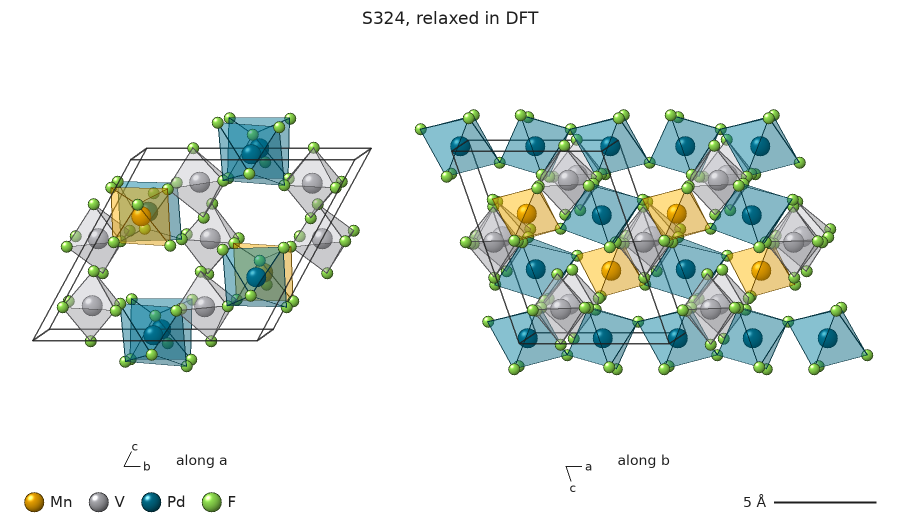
S324, relaxed in DFT, seen along a (left) and along b (right), with its conventional cell outlined. Polyhedra are drawn round Mn, V and Pd.

Volume 13.88 Å³/atom. Energy 0.0 meV/atom above DFT's lowest, where the learned potential had +13.0 above its own lowest of these.
On the final k-mesh, 4×3×3, the largest force is 0.056 eV/Å.
The gap is 0.06 eV, and the smallest direct one 0.07 eV.
The valence top lies at k = (0.000, 0.333, 0.000) in the calculated cell's axes in the down spin, and is 81% V d and 17% F p. Its inverse masses along x, y and z are 0.09, 0.18 and 0.09 per electron mass.
The conduction bottom lies at k = (0.500, 0.333, 0.333) in the calculated cell's axes in the down spin, and is 55% V d, 27% Pd d and 16% F p. Its inverse masses along x, y and z are 0.13, 0.08 and 0.11 per electron mass.
The net moment's size is 12.00 μB for the 54 atoms, with F 0.01 to 0.08, V -0.84 to 0.08, Mn 3.65 and Pd 0.51 to 1.49 in the atoms' spheres.
The relaxation and the bands in r²SCAN+rVV10 took 17253 s on 60 CPU cores (Intel(R) Xeon(R) Processor), not counting earlier runs of it.
The density of states per eV and atom, smeared by 0.1 eV, against the energy in eV from the valence top. An orbital's share counts only what lies in the atoms' spheres. Energies with no states are left out. Columns: total, F p, V d, Mn d, Pd d, up, down.
-7.8: 0.04 0.03 0.01 0.00 0.00 0.04 0.00
-7.6: 0.24 0.14 0.03 0.00 0.02 0.22 0.01
-7.4: 0.52 0.31 0.06 0.02 0.04 0.34 0.18
-7.2: 0.68 0.41 0.08 0.02 0.04 0.36 0.31
-7.0: 0.44 0.28 0.05 0.01 0.02 0.17 0.28
-6.8: 0.45 0.28 0.04 0.02 0.03 0.26 0.19
-6.6: 0.81 0.51 0.07 0.02 0.04 0.45 0.37
-6.4: 1.32 0.82 0.12 0.04 0.04 0.72 0.60
-6.2: 1.29 0.82 0.11 0.03 0.03 0.61 0.68
-6.0: 1.12 0.75 0.07 0.02 0.04 0.53 0.60
-5.8: 1.14 0.77 0.06 0.02 0.03 0.55 0.60
-5.6: 1.22 0.83 0.06 0.01 0.04 0.59 0.63
-5.4: 0.96 0.66 0.04 0.01 0.03 0.42 0.54
-5.2: 0.65 0.45 0.02 0.01 0.02 0.30 0.35
-5.0: 0.60 0.42 0.01 0.02 0.02 0.34 0.25
-4.8: 0.71 0.51 0.01 0.01 0.03 0.40 0.31
-4.6: 0.95 0.69 0.01 0.01 0.04 0.50 0.45
-4.4: 1.15 0.86 0.01 0.01 0.04 0.59 0.56
-4.2: 1.32 1.02 0.01 0.01 0.04 0.66 0.66
-4.0: 1.60 1.27 0.01 0.01 0.04 0.84 0.76
-3.8: 1.91 1.54 0.02 0.01 0.04 0.95 0.96
-3.6: 2.14 1.76 0.02 0.01 0.03 1.07 1.07
-3.4: 1.58 1.32 0.01 0.00 0.02 0.61 0.97
-3.2: 0.40 0.33 0.00 0.00 0.01 0.13 0.27
-3.0: 0.07 0.06 0.00 0.00 0.00 0.01 0.06
-2.8: 0.03 0.01 0.00 0.01 0.01 0.03 0.00
-2.6: 0.12 0.03 0.00 0.04 0.04 0.12 0.00
-2.4: 0.23 0.05 0.00 0.07 0.08 0.23 0.00
-2.2: 0.43 0.09 0.00 0.12 0.17 0.43 0.00
-2.0: 0.49 0.11 0.00 0.06 0.28 0.46 0.04
-1.8: 0.41 0.09 0.00 0.02 0.25 0.24 0.16
-1.6: 0.51 0.10 0.01 0.02 0.34 0.12 0.39
-1.4: 0.64 0.14 0.01 0.01 0.42 0.23 0.41
-1.2: 0.23 0.06 0.01 0.02 0.12 0.17 0.06
-1.0: 0.27 0.08 0.01 0.05 0.11 0.23 0.04
-0.8: 0.20 0.06 0.00 0.05 0.07 0.19 0.01
-0.6: 0.05 0.01 0.00 0.01 0.02 0.05 0.00
-0.2: 0.10 0.01 0.05 0.00 0.02 0.00 0.10
0.0: 0.24 0.04 0.15 0.00 0.03 0.00 0.23
0.2: 0.22 0.03 0.15 0.00 0.01 0.07 0.14
0.4: 0.35 0.06 0.25 0.00 0.02 0.18 0.18
0.6: 0.62 0.11 0.43 0.00 0.02 0.30 0.31
0.8: 0.51 0.10 0.32 0.00 0.04 0.28 0.23
1.0: 0.24 0.05 0.08 0.02 0.07 0.11 0.13
1.2: 0.43 0.08 0.15 0.07 0.10 0.12 0.32
1.4: 0.41 0.07 0.17 0.03 0.10 0.05 0.37
1.6: 0.20 0.04 0.07 0.00 0.07 0.01 0.19
1.8: 0.31 0.05 0.17 0.00 0.06 0.17 0.14
2.0: 0.31 0.05 0.20 0.00 0.03 0.24 0.06
2.2: 0.13 0.02 0.10 0.00 0.00 0.13 0.01
2.4: 0.14 0.01 0.11 0.00 0.00 0.13 0.01
2.6: 0.25 0.02 0.07 0.13 0.00 0.06 0.19
2.8: 0.40 0.04 0.07 0.26 0.01 0.06 0.34
3.0: 0.31 0.05 0.15 0.08 0.00 0.15 0.16
3.2: 0.32 0.06 0.18 0.04 0.01 0.14 0.17
3.4: 0.13 0.02 0.06 0.04 0.00 0.02 0.11
3.6: 0.12 0.02 0.06 0.03 0.00 0.02 0.10
3.8: 0.40 0.08 0.25 0.04 0.01 0.21 0.19
4.0: 0.43 0.09 0.26 0.04 0.00 0.24 0.19
4.2: 0.37 0.08 0.21 0.04 0.00 0.08 0.28
4.4: 0.19 0.04 0.10 0.03 0.00 0.00 0.18
4.6: 0.15 0.03 0.08 0.02 0.00 0.04 0.11
4.8: 0.14 0.03 0.09 0.00 0.00 0.13 0.01
5.0: 0.07 0.01 0.05 0.00 0.00 0.07 0.00
5.2: 0.03 0.01 0.02 0.00 0.00 0.03 0.00
5.8: 0.01 0.00 0.00 0.00 0.00 0.00 0.00
6.0: 0.03 0.00 0.00 0.00 0.00 0.02 0.01
6.2: 0.05 0.00 0.00 0.00 0.00 0.02 0.02
6.4: 0.05 0.01 0.00 0.00 0.00 0.03 0.02
6.6: 0.08 0.01 0.00 0.00 0.00 0.05 0.02
6.8: 0.10 0.01 0.00 0.00 0.00 0.05 0.05
7.0: 0.11 0.02 0.00 0.00 0.00 0.07 0.04
7.2: 0.09 0.01 0.00 0.00 0.00 0.02 0.07
7.4: 0.05 0.01 0.00 0.00 0.00 0.02 0.04
7.6: 0.03 0.00 0.00 0.00 0.00 0.01 0.02
7.8: 0.03 0.00 0.00 0.00 0.00 0.03 0.01
8.0: 0.09 0.01 0.00 0.00 0.00 0.05 0.04
8.2: 0.10 0.01 0.00 0.00 0.00 0.05 0.05
8.4: 0.12 0.01 0.00 0.00 0.00 0.07 0.06
8.6: 0.12 0.01 0.00 0.00 0.00 0.05 0.07
8.8: 0.14 0.02 0.00 0.00 0.00 0.08 0.06
9.0: 0.12 0.01 0.00 0.00 0.00 0.06 0.07
9.2: 0.15 0.02 0.00 0.00 0.00 0.09 0.07
9.4: 0.16 0.02 0.00 0.00 0.00 0.07 0.09
9.6: 0.18 0.02 0.00 0.00 0.00 0.10 0.09
9.8: 0.19 0.02 0.00 0.00 0.00 0.10 0.10
10.0: 0.16 0.02 0.00 0.00 0.00 0.08 0.08
10.2: 0.21 0.03 0.00 0.00 0.00 0.13 0.09
10.4: 0.25 0.03 0.00 0.00 0.00 0.11 0.13
10.6: 0.22 0.03 0.00 0.00 0.00 0.10 0.12
10.8: 0.19 0.02 0.00 0.00 0.00 0.10 0.09
11.0: 0.22 0.03 0.00 0.00 0.00 0.12 0.10
11.2: 0.23 0.03 0.00 0.00 0.00 0.11 0.13

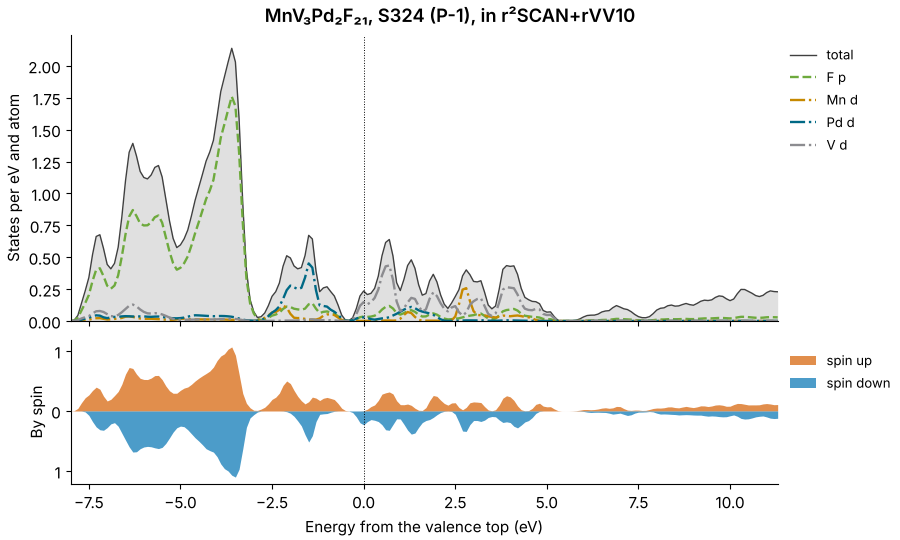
Density of states of S324, smeared by 0.1 eV. The gap on the k-mesh is 0.06 eV. The valence top has most weight on V d, and the conduction bottom on V d. No bands along a path were calculated for this cell of 54 atoms.

S364, an ordered state, has 54 atoms in the cell that was calculated.
Relaxed:
P1; a 4.905, b 10.456, c 14.853, α 99.9, β 97.3, γ 90.5
Mn 0.177 0.123 0.526
Mn 0.179 0.623 0.527
V 0.687 0.371 0.523
V 0.494 0.319 0.749
V 0.349 0.238 0.226
V 0.691 0.871 0.521
V 0.501 0.820 0.748
V 0.352 0.739 0.225
Pd 0.316 0.894 0.990
Pd 0.818 0.143 0.988
Pd 0.316 0.394 0.990
Pd 0.818 0.643 0.988
F 0.662 0.997 0.037
F 0.967 0.293 0.943
F 0.164 0.119 0.145
F 0.672 0.290 0.215
F 0.384 0.241 0.831
F 0.644 0.449 0.826
F 0.757 0.330 0.413
F 0.026 0.076 0.414
F 0.597 0.402 0.648
F 0.338 0.177 0.650
F 0.184 0.392 0.726
F 0.480 0.116 0.283
F 0.505 0.522 0.504
F 0.859 0.229 0.561
F 0.788 0.230 0.740
F 0.199 0.352 0.161
F 0.209 0.312 0.319
F 0.347 0.279 0.496
F 0.001 0.474 0.569
F 0.132 0.042 0.944
F 0.503 0.243 0.032
F 0.132 0.542 0.944
F 0.504 0.743 0.031
F 0.166 0.620 0.145
F 0.676 0.789 0.214
F 0.386 0.745 0.831
F 0.648 0.952 0.824
F 0.768 0.826 0.412
F 0.025 0.574 0.415
F 0.611 0.902 0.647
F 0.346 0.677 0.650
F 0.193 0.894 0.722
F 0.480 0.616 0.283
F 0.512 0.021 0.503
F 0.866 0.727 0.559
F 0.795 0.731 0.741
F 0.203 0.853 0.160
F 0.217 0.815 0.319
F 0.354 0.780 0.495
F 0.010 0.974 0.566
F 0.967 0.792 0.943
F 0.662 0.497 0.037
Mn has 6 F at 1.72–2.01 Å; V has 5 or 6 F at 1.70–1.98 Å, not counting any longer bonds; Pd has 4 F at 1.97–1.99 Å.
By those neighbours, no two Mn share an anion; the V polyhedra share corners with one another and form isolated groups; the Pd polyhedra share corners with one another and form sheets. All the bonds between cations and anions together form isolated groups and sheets.
Volume 13.78 Å³/atom. Energy +14.3 meV/atom above DFT's lowest, where the learned potential had +13.9 above its own lowest of these.
On the final k-mesh, 5×3×2, the largest force is 0.072 eV/Å.
The gap is 0.17 eV, and direct to within 0.005 eV.
The valence top lies at k = (0.000, 0.000, 0.000) in the calculated cell's axes in the up spin, and is 55% V d, 24% Mn d and 20% F p. Its inverse masses along x, y and z are 0.33, 0.26 and 0.00 per electron mass.
The conduction bottom lies at k = (0.400, 0.000, 0.500) in the calculated cell's axes in the up spin, and is 71% V d, 20% F p and 8% Pd d. Its inverse masses along x, y and z are 0.00, 0.01 and 0.01 per electron mass.
The net moment's size is 10.00 μB for the 54 atoms, with V 0.00 to 0.99, Mn 3.61 and Pd -0.06 to 0.01 in the atoms' spheres.
The relaxation and the bands in r²SCAN+rVV10 took 23047 s on 60 CPU cores (AMD EPYC), not counting earlier runs of it.

S401, an ordered state, has 27 atoms in the cell that was calculated.
Its relaxation, from the learned potential's structure, with the volume in Å³/atom, the pressure in GPa, the largest force in eV/Å and the energy in meV/atom above the last step's:
13.540 +1.03 0.485 +3.29
13.271 +1.53 0.505 +2.89
13.225 +0.28 0.197 +0.96
13.290 -0.58 0.224 +0.85
13.308 -0.04 0.122 +0.37
13.312 +0.35 0.198 +0.69
13.296 +0.06 0.054 +0.09
13.270 +0.04 0.063 +0.09
13.286 -0.02 0.015 0.00
Relaxed:
P1; a 5.019, b 5.209, c 13.777, α 89.7, β 84.9, γ 88.8
Mn 0.007 0.178 0.998
V 0.324 0.631 0.492
V 0.166 0.903 0.246
V 0.760 0.149 0.748
Pd 0.818 0.132 0.479
Pd 0.513 0.677 0.998
F 0.696 0.994 0.034
F 0.326 0.355 0.973
F 0.876 0.257 0.868
F 0.631 0.874 0.811
F 0.347 0.667 0.177
F 0.121 0.107 0.143
F 0.653 0.063 0.629
F 0.419 0.560 0.604
F 0.981 0.138 0.328
F 0.200 0.701 0.359
F 0.455 0.063 0.268
F 0.993 0.490 0.513
F 0.626 0.788 0.440
F 0.869 0.747 0.233
F 0.903 0.430 0.701
F 0.178 0.949 0.521
F 0.454 0.307 0.778
F 0.465 0.331 0.437
F 0.060 0.976 0.722
F 0.826 0.478 0.043
F 0.190 0.874 0.960
Mn has 6 F at 1.87–2.15 Å; V has 6 F at 1.69–2.02 Å; Pd has 4 or 6 F at 1.99–2.19 Å.
By those neighbours, no two Mn share an anion; the V polyhedra share corners with one another and form isolated groups; no two Pd share an anion. All the bonds between cations and anions together form a three-dimensional network.

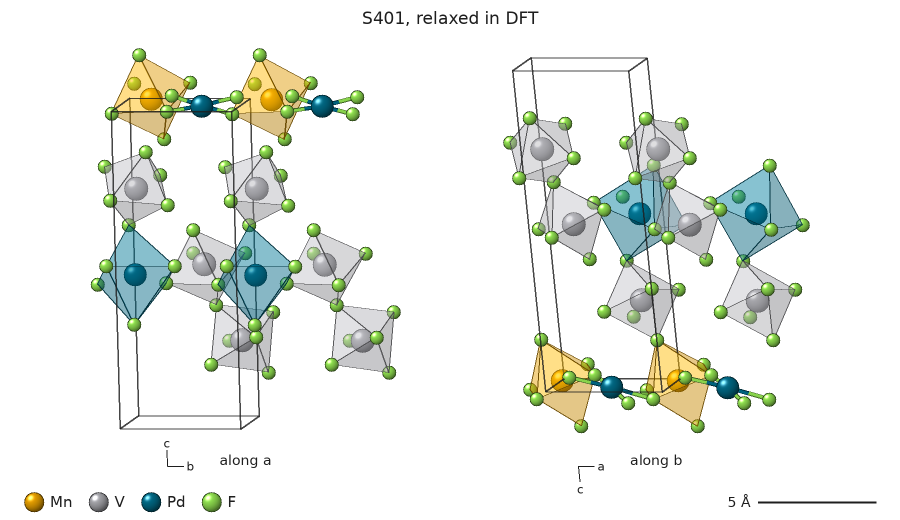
S401, relaxed in DFT, seen along a (left) and along b (right), with its conventional cell outlined. Polyhedra are drawn round Mn, V and Pd where four to nine neighbours enclose it.

Volume 13.29 Å³/atom. Energy +2.7 meV/atom above DFT's lowest, where the learned potential had +14.9 above its own lowest of these.
On the final k-mesh, 7×7×3, the largest force is 0.017 eV/Å.
It is a metal, with 0.102 states per eV and atom at the Fermi level (0.029 up and 0.073 down), whose weight in the atoms' spheres is 54% V d, 17% F p, 17% Pd d and 10% Mn d.
The net moment's size is 5.23 μB for the 27 atoms, with F 0.00 to 0.06, V -0.72 to 0.03, Mn 3.70 and Pd 0.10 to 1.47 in the atoms' spheres.
The relaxation and the bands in r²SCAN+rVV10 took 198.35 CPU core-hours.
The bands nearest the Fermi level, in eV from it, for the up spin:
Γ: -1.15 -0.79 -0.48 -0.09 0.46 0.64 0.78 1.13
X: -1.15 -0.81 -0.47 -0.09 0.46 0.64 0.78 1.12
Y: -1.06 -0.73 -0.61 0.47 0.64 0.74 0.78 0.90
Z: -1.00 -0.76 -0.62 0.46 0.62 0.78 0.87 0.99
R: -1.12 -0.76 -0.66 0.44 0.61 0.82 0.87 0.98
T: -1.12 -0.77 -0.65 0.43 0.61 0.82 0.87 0.98
U: -1.00 -0.79 -0.61 0.46 0.62 0.78 0.87 0.99
V: -1.05 -0.75 -0.62 0.47 0.64 0.74 0.78 0.90
0.5 of the way from Γ to X: -1.15 -0.80 -0.48 -0.09 0.46 0.64 0.78 1.13
0.5 of the way from Y to Γ: -1.18 -0.79 -0.53 0.07 0.47 0.64 0.78 1.13
0.5 of the way from Γ to Z: -1.19 -0.81 -0.53 0.10 0.46 0.64 0.82 1.13
0.5 of the way from R to Γ: -1.16 -0.75 -0.58 0.32 0.47 0.64 0.83 1.13
0.5 of the way from Γ to T: -1.15 -0.74 -0.59 0.32 0.47 0.64 0.83 1.13
0.5 of the way from U to Γ: -1.19 -0.82 -0.53 0.10 0.46 0.64 0.82 1.13
0.5 of the way from Γ to V: -1.19 -0.81 -0.53 0.07 0.47 0.64 0.78 1.13
The bands nearest the Fermi level, in eV from it, for the down spin:
Γ: -1.32 -1.22 -0.60 -0.38 0.32 0.49 0.62 0.78
X: -1.32 -1.22 -0.59 -0.38 0.32 0.49 0.62 0.78
Y: -1.24 -1.14 -0.55 0.04 0.34 0.62 0.77 0.94
Z: -1.24 -1.15 -0.58 0.00 0.33 0.60 0.86 0.94
R: -1.32 -1.24 -0.67 -0.18 0.34 0.60 0.82 0.87
T: -1.32 -1.24 -0.67 -0.19 0.34 0.60 0.82 0.87
U: -1.24 -1.15 -0.59 0.00 0.34 0.60 0.86 0.94
V: -1.24 -1.14 -0.55 0.04 0.34 0.62 0.77 0.94
0.5 of the way from Γ to X: -1.32 -1.22 -0.60 -0.38 0.32 0.49 0.62 0.78
0.5 of the way from Y to Γ: -1.28 -1.18 -0.57 -0.17 0.33 0.62 0.77 0.80
0.5 of the way from Γ to Z: -1.28 -1.19 -0.59 -0.19 0.33 0.62 0.81 0.84
0.5 of the way from R to Γ: -1.25 -1.22 -0.63 -0.15 0.34 0.61 0.82 0.92
0.5 of the way from Γ to T: -1.25 -1.22 -0.63 -0.15 0.34 0.61 0.82 0.91
0.5 of the way from U to Γ: -1.28 -1.19 -0.60 -0.19 0.33 0.62 0.81 0.84
0.5 of the way from Γ to V: -1.28 -1.18 -0.57 -0.17 0.33 0.62 0.77 0.80
The density of states per eV and atom, smeared by 0.1 eV, against the energy in eV from the Fermi level. An orbital's share counts only what lies in the atoms' spheres. Energies with no states are left out. Columns: total, F p, V d, Mn d, Pd d, up, down.
-8.0: 0.06 0.04 0.00 0.00 0.01 0.06 0.00
-7.8: 0.21 0.13 0.02 0.01 0.01 0.15 0.07
-7.6: 0.37 0.23 0.04 0.02 0.02 0.21 0.17
-7.4: 0.36 0.22 0.03 0.01 0.03 0.20 0.16
-7.2: 0.49 0.30 0.05 0.01 0.04 0.31 0.17
-7.0: 0.62 0.39 0.07 0.02 0.03 0.31 0.31
-6.8: 0.66 0.42 0.07 0.02 0.02 0.31 0.35
-6.6: 0.95 0.61 0.08 0.02 0.02 0.47 0.48
-6.4: 0.97 0.62 0.07 0.02 0.02 0.48 0.49
-6.2: 1.12 0.71 0.11 0.02 0.03 0.59 0.52
-6.0: 1.13 0.74 0.09 0.02 0.03 0.59 0.54
-5.8: 1.06 0.71 0.07 0.02 0.02 0.51 0.55
-5.6: 1.09 0.74 0.06 0.01 0.03 0.52 0.57
-5.4: 1.10 0.76 0.06 0.01 0.02 0.54 0.56
-5.2: 0.97 0.67 0.05 0.01 0.02 0.45 0.51
-5.0: 0.79 0.56 0.02 0.01 0.03 0.39 0.39
-4.8: 0.79 0.58 0.01 0.01 0.03 0.40 0.39
-4.6: 1.02 0.77 0.01 0.01 0.03 0.51 0.50
-4.4: 1.30 1.02 0.01 0.01 0.03 0.67 0.64
-4.2: 1.33 1.07 0.01 0.01 0.02 0.66 0.68
-4.0: 1.26 1.02 0.01 0.00 0.02 0.60 0.66
-3.8: 1.35 1.11 0.01 0.00 0.02 0.66 0.69
-3.6: 1.12 0.92 0.01 0.00 0.01 0.53 0.59
-3.4: 0.86 0.71 0.00 0.01 0.01 0.41 0.45
-3.2: 0.93 0.75 0.01 0.02 0.01 0.52 0.41
-3.0: 0.81 0.66 0.01 0.02 0.01 0.34 0.47
-2.8: 0.29 0.22 0.00 0.03 0.01 0.14 0.15
-2.6: 0.22 0.10 0.00 0.09 0.01 0.19 0.03
-2.4: 0.47 0.28 0.00 0.12 0.02 0.33 0.14
-2.2: 0.32 0.10 0.00 0.08 0.12 0.30 0.02
-2.0: 0.37 0.07 0.00 0.01 0.25 0.36 0.00
-1.8: 0.11 0.02 0.00 0.01 0.07 0.08 0.03
-1.6: 0.48 0.07 0.01 0.02 0.33 0.14 0.34
-1.4: 0.72 0.13 0.01 0.01 0.49 0.27 0.45
-1.2: 0.64 0.11 0.01 0.02 0.44 0.38 0.26
-1.0: 0.15 0.03 0.00 0.01 0.09 0.11 0.03
-0.8: 0.19 0.04 0.01 0.06 0.07 0.17 0.02
-0.6: 0.30 0.04 0.02 0.03 0.17 0.16 0.14
-0.4: 0.08 0.01 0.01 0.01 0.04 0.03 0.04
-0.2: 0.10 0.01 0.06 0.00 0.01 0.01 0.09
0.0: 0.10 0.02 0.05 0.01 0.02 0.03 0.07
0.2: 0.11 0.02 0.05 0.01 0.02 0.04 0.06
0.4: 0.29 0.05 0.18 0.01 0.02 0.15 0.14
0.6: 0.45 0.08 0.27 0.03 0.03 0.26 0.19
0.8: 0.54 0.10 0.32 0.02 0.06 0.21 0.33
1.0: 0.66 0.12 0.36 0.02 0.11 0.18 0.48
1.2: 0.57 0.11 0.35 0.01 0.05 0.30 0.27
1.4: 0.38 0.07 0.21 0.01 0.07 0.18 0.19
1.6: 0.75 0.13 0.42 0.01 0.13 0.40 0.34
1.8: 0.08 0.02 0.04 0.00 0.02 0.05 0.03
2.0: 0.02 0.01 0.00 0.01 0.01 0.02 0.00
2.2: 0.01 0.00 0.00 0.00 0.00 0.01 0.00
2.4: 0.11 0.01 0.08 0.01 0.00 0.10 0.02
2.6: 0.42 0.04 0.13 0.20 0.00 0.08 0.33
2.8: 0.46 0.05 0.12 0.25 0.01 0.10 0.37
3.0: 0.11 0.02 0.06 0.02 0.00 0.09 0.02
3.2: 0.03 0.00 0.01 0.01 0.00 0.00 0.03
3.4: 0.21 0.03 0.08 0.07 0.00 0.02 0.19
3.6: 0.32 0.06 0.16 0.06 0.00 0.15 0.17
3.8: 0.26 0.05 0.15 0.03 0.00 0.09 0.17
4.0: 0.39 0.08 0.25 0.02 0.01 0.17 0.22
4.2: 0.42 0.09 0.27 0.02 0.01 0.26 0.17
4.4: 0.21 0.04 0.09 0.06 0.00 0.06 0.15
4.6: 0.05 0.01 0.03 0.01 0.00 0.03 0.03
4.8: 0.28 0.07 0.18 0.00 0.00 0.14 0.14
5.0: 0.05 0.01 0.04 0.00 0.00 0.02 0.03
5.6: 0.01 0.00 0.00 0.00 0.00 0.01 0.00
5.8: 0.02 0.00 0.00 0.00 0.00 0.02 0.01
6.0: 0.03 0.00 0.00 0.00 0.00 0.02 0.02

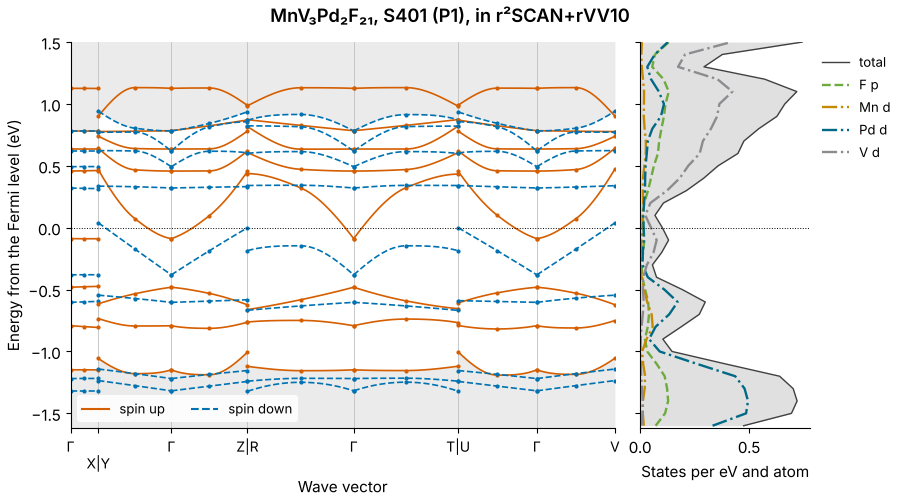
Bands and density of states of S401, in its cell of 27 atoms. It is a metal. Dots are calculated levels and lines join them in order of energy; only 8 bands round the Fermi level were kept for each spin, and any others lie in the grey areas.

S571, an ordered state, has 54 atoms in the cell that was calculated.
Relaxed:
P-1; a 7.007, b 9.789, c 11.025, α 111.6, β 102.6, γ 96.2
Mn 2i 0.652 0.937 0.838
V 2i 0.322 0.674 0.574
V 2i 0.000 0.686 0.920
V 2i 0.354 0.328 0.753
Pd 1f 0.500 0.000 0.500
Pd 2i 0.164 0.996 0.826
Pd 1b 0.000 0.000 0.500
F 2i 0.183 0.090 0.693
F 2i 0.211 0.923 0.419
F 2i 0.455 0.061 0.905
F 2i 0.485 0.893 0.625
F 2i 0.802 0.493 0.443
F 2i 0.435 0.358 0.399
F 2i 0.610 0.236 0.238
F 2i 0.698 0.359 0.593
F 2i 0.876 0.232 0.422
F 2i 0.846 0.092 0.035
F 2i 0.874 0.930 0.751
F 2i 0.479 0.501 0.787
F 2i 0.867 0.517 0.891
F 2i 0.109 0.354 0.726
F 2i 0.306 0.244 0.575
F 2i 0.352 0.340 0.914
F 2i 0.552 0.233 0.762
F 2i 0.236 0.647 0.942
F 2i 0.043 0.774 0.096
F 2i 0.986 0.664 0.755
F 2i 0.785 0.779 0.908
Mn has 6 F at 1.99–2.24 Å; V has 5 F at 1.69–1.85 Å, not counting any longer bonds; Pd has 4 F at 1.95–2.03 Å.
By those neighbours, no two Mn share an anion; no two V share an anion; the Pd polyhedra share corners with one another and form chains. All the bonds between cations and anions together form isolated groups and sheets.
Volume 12.43 Å³/atom. Energy +13.2 meV/atom above DFT's lowest, where the learned potential had +18.6 above its own lowest of these.
On the final k-mesh, 4×3×3, the largest force is 0.016 eV/Å.
The gap is 0.51 eV, and direct to within 0.005 eV.
The valence top lies at k = (-0.250, 0.333, 0.333) in the calculated cell's axes in the up spin, and is 54% Mn d, 21% F p, 19% Pd d and 4% V d. Its inverse masses along x, y and z are 0.05, 0.02 and 0.09 per electron mass.
The conduction bottom lies at k = (0.000, 0.000, 0.333) in the calculated cell's axes in the up spin, and is 75% V d, 20% F p and 3% Pd d. Its inverse masses along x, y and z are 0.01, 0.05 and 0.02 per electron mass.
The net moment's size is 10.00 μB for the 54 atoms, with Mn 4.40 in the atoms' spheres.
The relaxation and the bands in r²SCAN+rVV10 took 20843 s on 60 CPU cores (Intel(R) Xeon(R) Processor), not counting earlier runs of it.
